# The electronic structure of Mg3Ga2B4O12, state by state

The nominal charges in Mg3Ga2B4O12 are Mg +2, Ga +3, B +3 and O -2. A search with a learned interatomic potential found its low states, of which a few were chosen to stand for the rest. The states were relaxed in DFT (VASP 6.6.1, r²SCAN+rVV10, PAW, a cutoff of 600 eV, no spin-orbit coupling and no U), keeping their symmetry. They were picked by the potential's energies, as the lowest states of the close polymorphs and of some unlike ones, with samples of the orderings, so some low states are left out. The relaxations used a coarser k-mesh than the final energies and bands. A structure is given by its space group, its conventional cell in Å and degrees, and one atom of each site, with its Wyckoff position and fractional coordinates. Wave vectors and meshes refer to the primitive cell that was calculated, which isn't always the one printed. An atom's neighbours are those within 1.2 times the distance of its nearest, with each distance scaled by the two atoms' covalent radii, and any within the sum of those radii.

F1-1, one ordering of polymorph F1, has 21 atoms in the cell that was calculated.
Its relaxation, from the learned potential's structure, with the volume in Å³/atom, the pressure in GPa, the largest force in eV/Å and the energy in meV/atom above the last step's:
9.882 +0.26 0.661 +1.05
9.863 -0.02 0.017 0.00
Relaxed:
C2/m; a 17.978, b 3.163, c 7.647, α 90.0, β 107.7, γ 90.0
Mg 2a 0.000 0.000 0.000
Mg 4i 0.186 0.000 0.339
Ga 4i 0.017 0.500 0.324
B 4i 0.358 0.000 0.014
B 4i 0.150 0.500 0.665
O 4i 0.441 0.000 0.073
O 4i 0.061 0.000 0.271
O 4i 0.195 0.500 0.550
O 4i 0.322 0.000 0.833
O 4i 0.430 0.000 0.415
O 4i 0.180 0.500 0.853
Mg has 6 O at 2.03–2.23 Å; Ga has 5 O at 1.86–1.99 Å; B has 3 O at 1.33–1.42 Å.
By those neighbours, the Mg polyhedra share corners and edges with one another and form sheets; the Ga polyhedra share corners and edges with one another and form chains; the B polyhedra share corners with one another and form isolated groups. All the bonds between cations and anions together form a three-dimensional network.

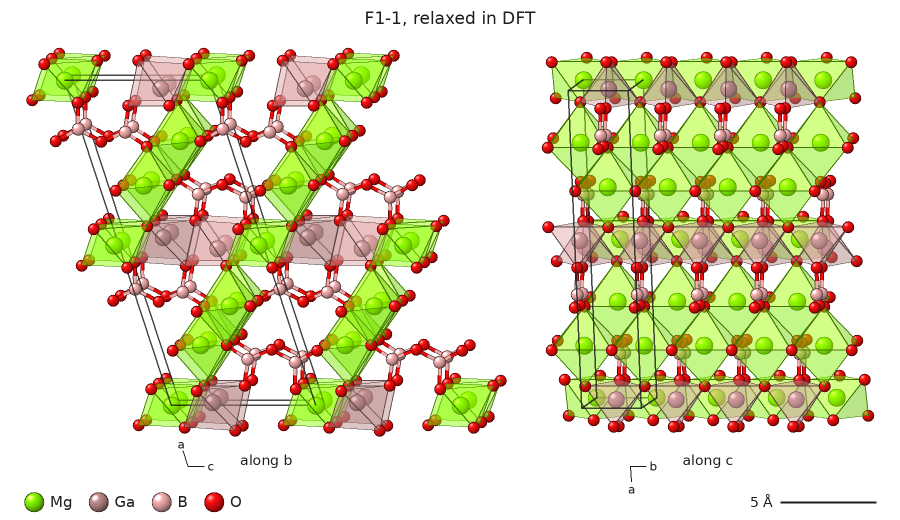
F1-1, relaxed in DFT, seen along b (left) and along c (right), with its conventional cell outlined. Polyhedra are drawn round Mg and Ga.

Volume 9.86 Å³/atom. Energy +5.3 meV/atom above DFT's lowest, where the learned potential had 0.0 above its own lowest of these.
On the final k-mesh, 7×3×3, the largest force is 0.016 eV/Å.
The gap is 4.28 eV, and the smallest direct one 4.47 eV.
The valence top lies at Y_2, and is 96% O p. Its inverse masses along x, y and z are 0.64, 0.06 and 0.24 per electron mass.
The conduction bottom lies at Γ, and is 53% Ga s, 28% O s, 13% O p and 4% Mg s. Its inverse masses along x, y and z are 1.58, 2.53 and 1.92 per electron mass.
The relaxation and the bands in r²SCAN+rVV10 took 573 s on 16 CPU cores (AMD EPYC).
In our DFT code, on that code's own k-mesh, r²SCAN without rVV10 gives a gap of 4.36 eV and the hybrid with 32.1% exact exchange 7.38 eV. That share is 1/ε∞, with ε∞ = 3.11 from r²SCAN's linear response for F2-1, since this one's own ε∞ wasn't calculated. Adding the shift gives 7.30 eV.
The bands nearest the valence top, in eV from it:
Γ: -1.24 -1.19 -1.19 -1.05 -0.81 -0.78 -0.20 -0.16 4.31 6.03 6.80 7.11 7.83 8.22 8.52 8.89
C: -1.85 -1.76 -1.52 -1.40 -1.33 -1.09 -0.25 -0.07 5.94 6.30 7.20 7.75 8.01 8.22 8.45 8.67
C_2: -1.85 -1.76 -1.52 -1.40 -1.33 -1.09 -0.25 -0.07 5.94 6.30 7.20 7.75 8.01 8.22 8.45 8.67
Y_2: -1.33 -1.19 -1.18 -1.09 -0.84 -0.76 -0.56 0.03 4.69 5.96 6.29 7.29 7.87 8.20 8.69 8.86
M_2: -1.29 -1.29 -1.22 -0.98 -0.87 -0.80 -0.37 -0.05 5.15 5.60 6.87 6.88 7.74 7.82 8.89 9.01
D: -1.73 -1.56 -1.47 -1.37 -1.18 -1.09 -0.35 -0.17 5.79 6.00 7.31 7.82 7.87 8.46 8.54 8.60
D_2: -1.73 -1.56 -1.47 -1.37 -1.18 -1.09 -0.35 -0.17 5.79 6.00 7.31 7.82 7.87 8.46 8.54 8.60
A: -1.39 -1.38 -1.12 -1.05 -0.88 -0.80 -0.39 -0.13 5.14 5.55 6.84 7.09 7.65 8.36 8.38 8.99
L_2: -1.73 -1.57 -1.46 -1.43 -1.16 -1.09 -0.35 -0.16 5.78 6.00 7.31 7.82 7.87 8.46 8.53 8.60
V_2: -1.81 -1.80 -1.50 -1.45 -1.33 -1.06 -0.27 -0.07 5.94 6.29 7.19 7.73 8.06 8.24 8.42 8.65
0.5 of the way from Γ to C: -1.59 -1.55 -1.34 -1.27 -1.22 -0.93 -0.27 -0.07 6.05 6.96 7.02 7.25 7.67 7.87 9.04 9.13
0.5 of the way from C_2 to Y_2: -1.64 -1.44 -1.30 -1.30 -1.21 -1.15 -0.25 -0.05 6.03 6.93 7.15 7.23 7.61 7.80 9.10 9.14
0.5 of the way from Y_2 to Γ: -1.30 -1.19 -1.14 -1.13 -0.82 -0.77 -0.40 -0.04 4.49 6.01 6.50 7.24 7.85 8.21 8.57 8.91
0.5 of the way from Γ to M_2: -1.31 -1.31 -1.11 -1.06 -0.85 -0.77 -0.32 -0.09 4.66 5.91 6.70 7.16 7.80 7.92 8.79 8.93
0.5 of the way from M_2 to D: -1.45 -1.40 -1.33 -1.27 -1.16 -1.13 -0.30 -0.18 6.26 6.85 6.86 7.10 7.72 7.89 9.03 9.24
0.5 of the way from D_2 to A: -1.55 -1.48 -1.37 -1.36 -1.22 -1.06 -0.21 -0.20 6.27 6.89 6.94 6.98 7.77 7.88 9.07 9.10
0.5 of the way from A to Γ: -1.37 -1.30 -1.11 -1.08 -0.85 -0.78 -0.30 -0.14 4.62 5.93 6.76 7.12 7.74 8.22 8.53 9.02
0.5 of the way from L_2 to Γ: -1.59 -1.49 -1.36 -1.27 -1.20 -0.99 -0.25 -0.14 6.09 6.93 7.03 7.11 7.73 7.87 9.05 9.08
0.5 of the way from Γ to V_2: -1.57 -1.52 -1.34 -1.28 -1.19 -0.97 -0.26 -0.07 5.99 6.98 7.11 7.20 7.65 7.87 9.05 9.31
The density of states per eV and atom, smeared by 0.1 eV, against the energy in eV from the valence top. An orbital's share counts only what lies in the atoms' spheres. Energies with no states are left out. Columns: total, B s, B p, O p, Ga s.
-8.0: 0.35 0.07 0.04 0.19 0.01
-7.8: 0.41 0.06 0.05 0.23 0.02
-7.6: 0.14 0.02 0.02 0.08 0.01
-7.4: 0.09 0.01 0.01 0.05 0.02
-7.2: 0.14 0.01 0.01 0.07 0.02
-7.0: 0.18 0.01 0.01 0.09 0.02
-6.8: 0.08 0.00 0.01 0.04 0.00
-6.6: 0.28 0.00 0.04 0.16 0.01
-6.4: 0.19 0.00 0.02 0.11 0.00
-6.2: 0.20 0.00 0.02 0.11 0.01
-6.0: 0.24 0.01 0.02 0.13 0.01
-5.8: 0.39 0.01 0.04 0.21 0.01
-5.6: 0.43 0.01 0.04 0.23 0.01
-5.4: 0.37 0.01 0.04 0.20 0.00
-5.2: 0.34 0.01 0.04 0.19 0.00
-5.0: 0.42 0.01 0.04 0.23 0.00
-4.8: 0.43 0.01 0.05 0.25 0.01
-4.6: 0.32 0.00 0.03 0.18 0.00
-4.4: 0.43 0.01 0.04 0.24 0.01
-4.2: 0.52 0.01 0.04 0.30 0.01
-4.0: 0.53 0.01 0.05 0.32 0.01
-3.8: 0.42 0.01 0.04 0.26 0.00
-3.6: 0.45 0.00 0.03 0.28 0.00
-3.4: 0.50 0.00 0.03 0.31 0.00
-3.2: 0.46 0.00 0.02 0.28 0.00
-3.0: 0.45 0.00 0.02 0.29 0.00
-2.8: 0.45 0.00 0.02 0.29 0.00
-2.6: 0.37 0.00 0.01 0.24 0.00
-2.4: 0.69 0.00 0.01 0.47 0.00
-2.2: 0.65 0.00 0.01 0.45 0.00
-2.0: 0.46 0.00 0.00 0.32 0.00
-1.8: 0.75 0.00 0.01 0.54 0.00
-1.6: 0.92 0.00 0.01 0.67 0.00
-1.4: 1.10 0.00 0.01 0.82 0.00
-1.2: 0.82 0.00 0.01 0.62 0.00
-1.0: 0.51 0.00 0.01 0.39 0.00
-0.8: 0.14 0.00 0.00 0.11 0.00
-0.6: 0.03 0.00 0.00 0.02 0.00
-0.4: 0.23 0.00 0.00 0.17 0.00
-0.2: 0.47 0.00 0.00 0.36 0.00
0.0: 0.22 0.00 0.00 0.17 0.00
0.2: 0.01 0.00 0.00 0.01 0.00
4.4: 0.01 0.00 0.00 0.00 0.00
4.6: 0.01 0.00 0.00 0.00 0.01
4.8: 0.03 0.00 0.00 0.00 0.01
5.0: 0.04 0.00 0.00 0.01 0.02
5.2: 0.03 0.00 0.00 0.01 0.02
5.4: 0.06 0.00 0.00 0.01 0.03
5.6: 0.03 0.00 0.00 0.01 0.02
5.8: 0.08 0.00 0.01 0.01 0.03
6.0: 0.13 0.00 0.03 0.02 0.02
6.2: 0.17 0.00 0.03 0.04 0.06
6.4: 0.20 0.00 0.02 0.04 0.09
6.6: 0.11 0.00 0.02 0.02 0.05
6.8: 0.20 0.00 0.05 0.04 0.03
7.0: 0.13 0.00 0.02 0.02 0.02
7.2: 0.27 0.00 0.02 0.06 0.13
7.4: 0.14 0.00 0.01 0.03 0.09
7.6: 0.35 0.00 0.05 0.07 0.14
7.8: 0.55 0.00 0.08 0.13 0.22
8.0: 0.22 0.00 0.02 0.05 0.21
8.2: 0.08 0.00 0.00 0.01 0.10
8.4: 0.06 0.00 0.00 0.01 0.04
8.6: 0.17 0.00 0.01 0.02 0.52
8.8: 0.28 0.00 0.02 0.05 2.41
9.0: 0.66 0.00 0.05 0.04 17.09
9.2: 0.62 0.00 0.03 0.03 17.34
9.4: 0.21 0.00 0.01 0.03 1.22
9.6: 0.22 0.00 0.01 0.04 0.35
9.8: 0.21 0.00 0.02 0.03 0.13
10.0: 0.16 0.00 0.02 0.02 0.03
10.2: 0.18 0.00 0.01 0.02 0.01
10.4: 0.23 0.00 0.04 0.03 0.01
10.6: 0.30 0.00 0.05 0.04 0.00
10.8: 0.40 0.01 0.05 0.06 0.00
11.0: 0.31 0.00 0.03 0.04 0.00
11.2: 0.30 0.01 0.02 0.04 0.00
11.4: 0.32 0.00 0.02 0.04 0.00
11.6: 0.23 0.00 0.01 0.03 0.00
11.8: 0.38 0.00 0.01 0.05 0.00
12.0: 0.39 0.01 0.01 0.06 0.00
12.2: 0.31 0.01 0.01 0.05 0.00
12.4: 0.44 0.01 0.02 0.06 0.00
12.6: 0.35 0.01 0.02 0.05 0.00
12.8: 0.42 0.01 0.02 0.06 0.00
13.0: 0.34 0.01 0.02 0.05 0.00
13.2: 0.26 0.01 0.01 0.03 0.00
13.4: 0.13 0.00 0.01 0.02 0.00
13.6: 0.12 0.00 0.00 0.02 0.00

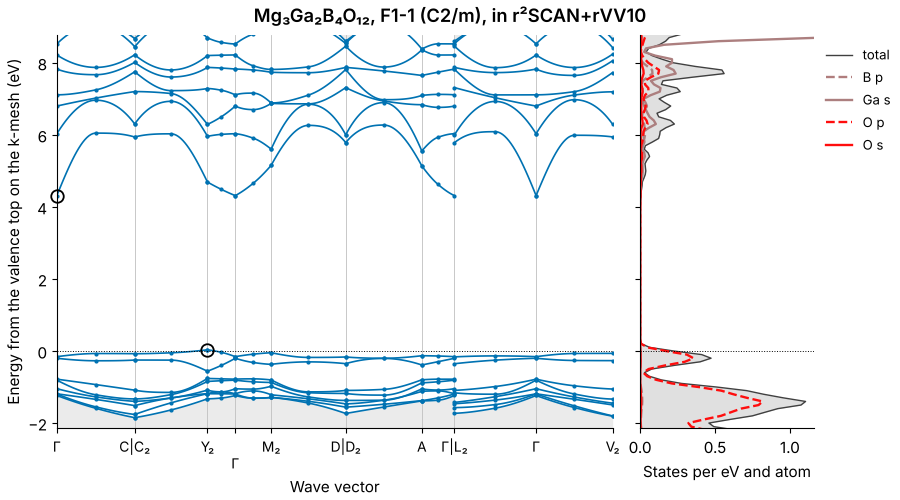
Bands and density of states of F1-1, in its cell of 21 atoms. The gap is 4.28 eV and indirect. The valence top lies at Y₂ with most weight on O p, and the conduction bottom at Γ with most on Ga s. Dots are calculated levels and lines join them in order of energy; only 16 bands round the valence top were kept, and any others lie in the grey areas. Rings mark the band edges. The projection on Ga s passes the total in places, and is unreliable there.

F1-SQS, a special quasirandom structure of polymorph F1, has 63 atoms in the cell that was calculated.
Relaxed:
P1; a 7.775, b 9.326, c 9.439, α 67.7, β 68.9, γ 75.1
Mg 0.162 0.393 0.518
Mg 0.832 0.247 0.132
Mg 0.502 0.501 0.501
Mg 0.164 0.416 0.871
Mg 0.831 0.286 0.482
Mg 0.832 0.575 0.140
Mg 0.503 0.830 0.498
Mg 0.830 0.609 0.475
Mg 0.831 0.912 0.135
Ga 0.502 0.173 0.498
Ga 0.158 0.091 0.868
Ga 0.830 0.946 0.467
Ga 0.170 0.716 0.522
Ga 0.173 0.742 0.870
Ga 0.167 0.056 0.526
B 0.482 0.138 0.212
B 0.836 0.042 0.792
B 0.165 0.289 0.210
B 0.514 0.185 0.790
B 0.489 0.469 0.211
B 0.832 0.366 0.791
B 0.174 0.633 0.206
B 0.519 0.529 0.790
B 0.484 0.805 0.211
B 0.835 0.716 0.792
B 0.170 0.961 0.203
B 0.516 0.862 0.788
O 0.422 0.059 0.382
O 0.239 0.161 0.633
O 0.956 0.980 0.886
O 0.661 0.117 0.136
O 0.103 0.262 0.375
O 0.905 0.061 0.630
O 0.650 0.085 0.857
O 0.349 0.238 0.143
O 0.758 0.159 0.379
O 0.566 0.268 0.628
O 0.331 0.200 0.873
O 0.048 0.359 0.117
O 0.423 0.383 0.375
O 0.230 0.507 0.631
O 0.953 0.295 0.885
O 0.667 0.449 0.130
O 0.102 0.617 0.367
O 0.896 0.387 0.630
O 0.647 0.417 0.859
O 0.358 0.581 0.144
O 0.760 0.500 0.371
O 0.573 0.614 0.632
O 0.334 0.548 0.876
O 0.062 0.700 0.104
O 0.420 0.729 0.377
O 0.227 0.835 0.633
O 0.953 0.651 0.886
O 0.663 0.785 0.132
O 0.099 0.939 0.370
O 0.905 0.744 0.627
O 0.646 0.756 0.856
O 0.352 0.910 0.141
O 0.767 0.836 0.372
O 0.575 0.949 0.627
O 0.329 0.880 0.867
O 0.054 0.030 0.108
Mg has 5 or 6 O at 1.91–2.40 Å; Ga has 5 or 6 O at 1.83–2.16 Å (uncounted ones from 2.26); B has 3 O at 1.32–1.44 Å.
By those neighbours, the Mg polyhedra share corners and edges with one another and form a three-dimensional network; the Ga polyhedra share corners and edges with one another and form chains; the B polyhedra share corners with one another and form isolated groups. All the bonds between cations and anions together form a three-dimensional network.
Volume 9.29 Å³/atom. Energy +28.5 meV/atom above DFT's lowest, where the learned potential had +30.7 above its own lowest of these.
On the final k-mesh, 3×3×3, the largest force is 0.015 eV/Å.
The gap is 4.12 eV, and the smallest direct one 4.16 eV.
The valence top lies at k = (0.000, 0.333, 0.333) in the calculated cell's axes, and is 95% O p. Its inverse masses along x, y and z are 0.17, 0.05 and 0.12 per electron mass.
The conduction bottom lies at k = (0.000, 0.000, 0.000) in the calculated cell's axes, and is 57% Ga s, 24% O s and 10% O p. Its inverse masses along x, y and z are 2.04, 2.00 and 1.81 per electron mass.
The relaxation and the bands in r²SCAN+rVV10 took 5870 s on 16 CPU cores (AMD EPYC).
In our DFT code, on that code's own k-mesh, r²SCAN without rVV10 gives a gap of 4.18 eV and the hybrid with 32.1% exact exchange 7.23 eV. That share is 1/ε∞, with ε∞ = 3.11 from r²SCAN's linear response for F2-1, since this one's own ε∞ wasn't calculated. Adding the shift gives 7.17 eV.

F2-1, one ordering of polymorph F2, has 63 atoms in the cell that was calculated.
Its relaxation, from the learned potential's structure, with the volume in Å³/atom, the pressure in GPa, the largest force in eV/Å and the energy in meV/atom above the last step's:
8.737 +1.09 0.167 +0.35
8.777 -0.13 0.009 0.00
Relaxed:
P1; a 8.087, b 8.088, c 10.815, α 68.1, β 68.1, γ 60.0
Mg 0.488 0.824 0.528
Mg 0.588 0.924 0.230
Mg 0.841 0.511 0.469
Mg 0.824 0.156 0.528
Mg 0.922 0.256 0.229
Mg 0.175 0.843 0.472
Mg 0.075 0.742 0.772
Mg 0.155 0.490 0.531
Mg 0.510 0.175 0.469
Ga 0.740 0.409 0.773
Ga 0.996 0.997 0.003
Ga 0.328 0.330 0.004
Ga 0.257 0.590 0.228
Ga 0.408 0.075 0.773
Ga 0.669 0.669 0.003
B 0.371 0.709 0.881
B 0.958 0.630 0.118
B 0.787 0.787 0.636
B 0.877 0.876 0.369
B 0.703 0.039 0.879
B 0.296 0.957 0.119
B 0.118 0.122 0.636
B 0.207 0.211 0.369
B 0.041 0.370 0.882
B 0.624 0.293 0.115
B 0.455 0.454 0.636
B 0.543 0.542 0.369
O 0.857 0.536 0.118
O 0.654 0.374 0.631
O 0.176 0.810 0.884
O 0.321 0.013 0.379
O 0.869 0.825 0.119
O 0.707 0.672 0.630
O 0.468 0.513 0.877
O 0.618 0.655 0.379
O 0.156 0.522 0.125
O 0.005 0.322 0.631
O 0.478 0.803 0.877
O 0.679 0.950 0.381
O 0.188 0.862 0.125
O 0.984 0.711 0.624
O 0.507 0.146 0.875
O 0.653 0.344 0.379
O 0.202 0.152 0.118
O 0.043 0.011 0.625
O 0.795 0.845 0.881
O 0.954 0.988 0.378
O 0.490 0.853 0.119
O 0.343 0.652 0.624
O 0.807 0.137 0.875
O 0.010 0.290 0.378
O 0.519 0.204 0.115
O 0.319 0.045 0.629
O 0.844 0.475 0.877
O 0.993 0.676 0.372
O 0.530 0.491 0.122
O 0.376 0.338 0.630
O 0.135 0.174 0.877
O 0.288 0.327 0.373
O 0.820 0.192 0.115
O 0.670 0.986 0.631
O 0.143 0.461 0.884
O 0.342 0.622 0.373
Mg has 6 O at 1.98–2.20 Å; Ga has 6 O at 1.94–2.09 Å; B has 3 O at 1.36–1.41 Å.
By those neighbours, the Mg polyhedra share corners, edges and faces with one another and form sheets; the Ga polyhedra share corners with one another and form sheets; no two B share an anion. All the bonds between cations and anions together form a three-dimensional network.

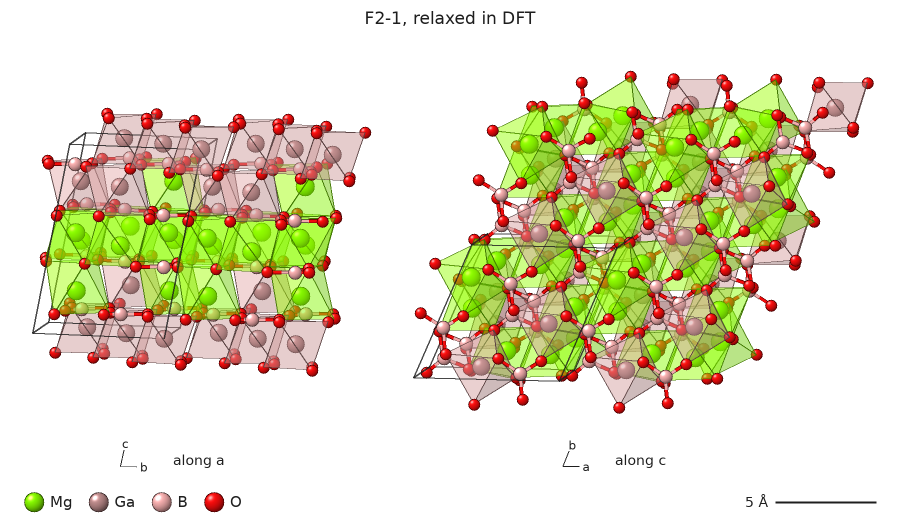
F2-1, relaxed in DFT, seen along a (left) and along c (right), with its conventional cell outlined. Polyhedra are drawn round Mg and Ga.

Volume 8.78 Å³/atom. Energy 0.0 meV/atom above DFT's lowest, where the learned potential had +3.0 above its own lowest of these.
On the final k-mesh, 4×4×3, the largest force is 0.007 eV/Å.
The gap is 4.90 eV, and direct.
The valence top lies at k = (0.000, 0.000, 0.000) in the calculated cell's axes, and is 96% O p. Its inverse masses along x, y and z are 0.41, 0.36 and 0.01 per electron mass.
The conduction bottom lies at k = (0.000, 0.000, 0.000) in the calculated cell's axes, and is 62% Ga s, 19% O s, 7% B p and 6% O p. Its inverse masses along x, y and z are 2.08, 2.07 and 1.83 per electron mass.
The relaxation and the bands in r²SCAN+rVV10 took 5211 s on 16 CPU cores (Intel(R) Xeon(R) Processor).
In our DFT code, on that code's own k-mesh, r²SCAN without rVV10 gives a gap of 4.95 eV and the hybrid with 32.1% exact exchange 8.11 eV. That share is 1/ε∞, with ε∞ = 3.11 from r²SCAN's linear response for this state. Adding the shift gives 8.06 eV.
The bands nearest the valence top, in eV from it:
Γ: -0.46 -0.45 -0.30 -0.28 -0.19 -0.15 -0.01 0.00 4.90 6.23 6.53 6.89 6.91 6.96 7.09 7.63
X: -0.48 -0.46 -0.32 -0.30 -0.20 -0.17 -0.01 0.00 5.35 5.84 6.35 6.94 7.16 7.17 7.24 7.39
Y: -0.56 -0.52 -0.50 -0.41 -0.39 -0.33 -0.24 -0.10 5.93 6.18 6.68 6.78 6.87 6.96 7.05 7.16
Z: -0.55 -0.54 -0.47 -0.41 -0.40 -0.28 -0.26 -0.11 5.99 6.19 6.54 6.73 6.83 6.98 7.09 7.22
R: -0.56 -0.51 -0.50 -0.45 -0.38 -0.34 -0.21 -0.10 5.84 6.31 6.66 6.80 6.87 6.92 7.05 7.18
T: -0.56 -0.53 -0.49 -0.48 -0.38 -0.37 -0.21 -0.09 6.08 6.21 6.45 6.80 6.88 7.00 7.07 7.12
U: -0.56 -0.54 -0.51 -0.45 -0.43 -0.27 -0.26 -0.10 6.01 6.25 6.52 6.74 6.91 7.00 7.05 7.11
V: -0.54 -0.52 -0.49 -0.46 -0.39 -0.35 -0.26 -0.09 6.00 6.26 6.51 6.77 6.92 7.00 7.08 7.12
0.2 of the way from Γ to X: -0.46 -0.45 -0.31 -0.28 -0.19 -0.15 -0.01 0.00 4.93 6.24 6.48 6.90 6.93 6.97 7.11 7.63
0.4 of the way from Γ to X: -0.46 -0.46 -0.31 -0.29 -0.20 -0.15 -0.01 0.00 5.01 6.23 6.37 6.92 6.95 7.01 7.15 7.64
0.6 of the way from Γ to X: -0.47 -0.46 -0.32 -0.29 -0.20 -0.16 -0.01 0.00 5.14 6.10 6.33 6.94 7.00 7.09 7.19 7.53
0.8 of the way from Γ to X: -0.47 -0.46 -0.32 -0.30 -0.20 -0.17 -0.01 0.00 5.28 5.93 6.34 6.94 7.08 7.16 7.22 7.43
0.2 of the way from Y to Γ: -0.58 -0.53 -0.47 -0.39 -0.38 -0.31 -0.21 -0.09 5.72 6.33 6.65 6.76 6.83 7.00 7.09 7.14
0.4 of the way from Y to Γ: -0.55 -0.53 -0.44 -0.37 -0.34 -0.26 -0.14 -0.07 5.42 6.46 6.55 6.72 6.85 7.04 7.11 7.26
0.6 of the way from Y to Γ: -0.51 -0.49 -0.38 -0.34 -0.28 -0.21 -0.07 -0.04 5.15 6.37 6.54 6.75 6.88 7.04 7.11 7.46
0.8 of the way from Y to Γ: -0.47 -0.46 -0.32 -0.30 -0.21 -0.17 -0.03 -0.01 4.97 6.27 6.54 6.83 6.90 7.01 7.10 7.63
0.2 of the way from Γ to Z: -0.47 -0.46 -0.33 -0.29 -0.21 -0.17 -0.03 -0.01 4.97 6.27 6.53 6.83 6.92 7.00 7.09 7.63
0.4 of the way from Γ to Z: -0.51 -0.49 -0.39 -0.33 -0.26 -0.21 -0.07 -0.04 5.16 6.37 6.53 6.73 6.92 7.01 7.10 7.50
0.6 of the way from Γ to Z: -0.56 -0.51 -0.45 -0.37 -0.33 -0.24 -0.15 -0.07 5.43 6.46 6.57 6.62 6.90 6.96 7.12 7.35
0.8 of the way from Γ to Z: -0.59 -0.52 -0.47 -0.40 -0.37 -0.27 -0.23 -0.10 5.75 6.36 6.55 6.69 6.84 6.95 7.12 7.25
0.2 of the way from R to Γ: -0.56 -0.54 -0.49 -0.43 -0.37 -0.30 -0.20 -0.09 5.68 6.41 6.64 6.75 6.89 6.94 7.02 7.23
0.4 of the way from R to Γ: -0.54 -0.53 -0.46 -0.39 -0.34 -0.23 -0.15 -0.07 5.41 6.50 6.56 6.70 6.90 6.99 7.03 7.34
0.6 of the way from R to Γ: -0.51 -0.49 -0.40 -0.35 -0.28 -0.19 -0.07 -0.04 5.15 6.38 6.57 6.74 6.89 7.03 7.06 7.49
0.8 of the way from R to Γ: -0.47 -0.46 -0.33 -0.30 -0.22 -0.16 -0.03 -0.01 4.96 6.27 6.54 6.84 6.90 7.01 7.08 7.62
0.2 of the way from Γ to T: -0.48 -0.46 -0.33 -0.30 -0.22 -0.16 -0.03 -0.01 4.98 6.27 6.52 6.84 6.90 7.02 7.09 7.63
0.4 of the way from Γ to T: -0.52 -0.49 -0.40 -0.35 -0.29 -0.18 -0.07 -0.04 5.19 6.36 6.51 6.75 6.91 7.04 7.09 7.50
0.6 of the way from Γ to T: -0.57 -0.53 -0.46 -0.40 -0.35 -0.22 -0.15 -0.06 5.49 6.38 6.58 6.67 6.90 7.00 7.09 7.34
0.8 of the way from Γ to T: -0.57 -0.55 -0.50 -0.44 -0.39 -0.30 -0.20 -0.08 5.83 6.33 6.51 6.78 6.85 6.98 7.08 7.21
0.2 of the way from U to Γ: -0.56 -0.54 -0.51 -0.43 -0.38 -0.26 -0.23 -0.09 5.81 6.36 6.53 6.76 6.83 7.00 7.09 7.18
0.4 of the way from U to Γ: -0.55 -0.52 -0.46 -0.39 -0.33 -0.24 -0.15 -0.07 5.48 6.41 6.58 6.63 6.91 7.01 7.11 7.33
0.6 of the way from U to Γ: -0.51 -0.49 -0.39 -0.33 -0.27 -0.21 -0.07 -0.04 5.19 6.37 6.50 6.73 6.95 7.01 7.12 7.49
0.8 of the way from U to Γ: -0.47 -0.47 -0.33 -0.30 -0.21 -0.17 -0.03 -0.01 4.98 6.27 6.52 6.83 6.93 7.00 7.10 7.63
0.2 of the way from Γ to V: -0.47 -0.46 -0.33 -0.30 -0.22 -0.17 -0.03 -0.01 4.97 6.27 6.52 6.84 6.89 7.01 7.10 7.63
0.4 of the way from Γ to V: -0.52 -0.49 -0.39 -0.33 -0.28 -0.22 -0.07 -0.04 5.18 6.37 6.53 6.74 6.88 7.05 7.12 7.47
0.6 of the way from Γ to V: -0.56 -0.51 -0.45 -0.38 -0.33 -0.28 -0.15 -0.06 5.47 6.43 6.61 6.63 6.85 7.06 7.11 7.32
0.8 of the way from Γ to V: -0.55 -0.53 -0.48 -0.42 -0.36 -0.33 -0.23 -0.08 5.79 6.38 6.52 6.75 6.85 7.03 7.07 7.20
The density of states per eV and atom, smeared by 0.1 eV, against the energy in eV from the valence top. An orbital's share counts only what lies in the atoms' spheres. Energies with no states are left out. Columns: total, B p, O p, Ga s.
-7.8: 0.08 0.00 0.04 0.01
-7.6: 0.16 0.01 0.08 0.02
-7.4: 0.20 0.01 0.10 0.03
-7.2: 0.20 0.01 0.10 0.02
-7.0: 0.26 0.01 0.13 0.02
-6.8: 0.29 0.01 0.15 0.02
-6.6: 0.29 0.01 0.15 0.01
-6.4: 0.30 0.01 0.16 0.01
-6.2: 0.28 0.01 0.15 0.01
-6.0: 0.42 0.03 0.23 0.01
-5.8: 0.53 0.05 0.28 0.01
-5.6: 0.55 0.06 0.30 0.01
-5.4: 0.59 0.06 0.33 0.01
-5.2: 0.50 0.06 0.28 0.00
-5.0: 0.54 0.07 0.31 0.00
-4.8: 0.52 0.07 0.30 0.00
-4.6: 0.40 0.06 0.24 0.00
-4.4: 0.36 0.05 0.22 0.00
-4.2: 0.22 0.03 0.13 0.00
-4.0: 0.20 0.02 0.12 0.00
-3.8: 0.22 0.02 0.13 0.00
-3.6: 0.28 0.02 0.17 0.00
-3.4: 0.36 0.02 0.22 0.00
-3.2: 0.39 0.02 0.24 0.00
-3.0: 0.40 0.02 0.25 0.00
-2.8: 0.49 0.02 0.31 0.00
-2.6: 0.56 0.02 0.37 0.00
-2.4: 0.58 0.02 0.39 0.00
-2.2: 0.56 0.02 0.38 0.00
-2.0: 0.57 0.02 0.40 0.00
-1.8: 0.65 0.02 0.46 0.00
-1.6: 0.67 0.01 0.48 0.00
-1.4: 0.68 0.01 0.50 0.00
-1.2: 0.73 0.01 0.54 0.00
-1.0: 0.76 0.01 0.57 0.00
-0.8: 0.70 0.01 0.53 0.00
-0.6: 0.66 0.00 0.50 0.00
-0.4: 0.51 0.00 0.39 0.00
-0.2: 0.35 0.00 0.27 0.00
0.0: 0.12 0.00 0.10 0.00
5.2: 0.02 0.00 0.00 0.01
5.4: 0.03 0.00 0.00 0.02
5.6: 0.02 0.00 0.00 0.01
5.8: 0.04 0.00 0.01 0.03
6.0: 0.07 0.01 0.01 0.04
6.2: 0.06 0.01 0.01 0.04
6.4: 0.13 0.02 0.02 0.07
6.6: 0.15 0.02 0.03 0.08
6.8: 0.20 0.04 0.04 0.09
7.0: 0.29 0.05 0.05 0.16
7.2: 0.23 0.04 0.04 0.13
7.4: 0.15 0.03 0.03 0.07
7.6: 0.08 0.02 0.02 0.02
7.8: 0.16 0.04 0.03 0.01
8.0: 0.23 0.06 0.04 0.01
8.2: 0.22 0.06 0.04 0.01
8.4: 0.26 0.06 0.05 0.02
8.6: 0.23 0.05 0.04 0.03
8.8: 0.17 0.03 0.03 0.03
9.0: 0.14 0.02 0.03 0.05
9.2: 0.17 0.02 0.03 0.05
9.4: 0.14 0.02 0.03 0.05
9.6: 0.15 0.01 0.03 0.06
9.8: 0.19 0.01 0.04 0.10
10.0: 0.19 0.01 0.04 0.21
10.2: 0.22 0.01 0.03 2.13
10.4: 0.48 0.01 0.03 12.60
10.6: 0.35 0.01 0.04 4.92
10.8: 0.45 0.01 0.04 7.76
11.0: 0.52 0.01 0.04 11.19
11.2: 0.26 0.01 0.04 0.46
11.4: 0.24 0.01 0.03 0.02
11.6: 0.31 0.01 0.04 0.01
11.8: 0.31 0.01 0.04 0.00
12.0: 0.31 0.01 0.04 0.00
12.2: 0.31 0.02 0.04 0.00
12.4: 0.32 0.02 0.05 0.00
12.6: 0.33 0.02 0.05 0.00
12.8: 0.34 0.02 0.05 0.00
13.0: 0.34 0.02 0.05 0.00
13.2: 0.36 0.01 0.06 0.00
13.4: 0.35 0.01 0.06 0.00
13.6: 0.36 0.01 0.06 0.00
13.8: 0.35 0.01 0.06 0.00
14.0: 0.32 0.01 0.05 0.00

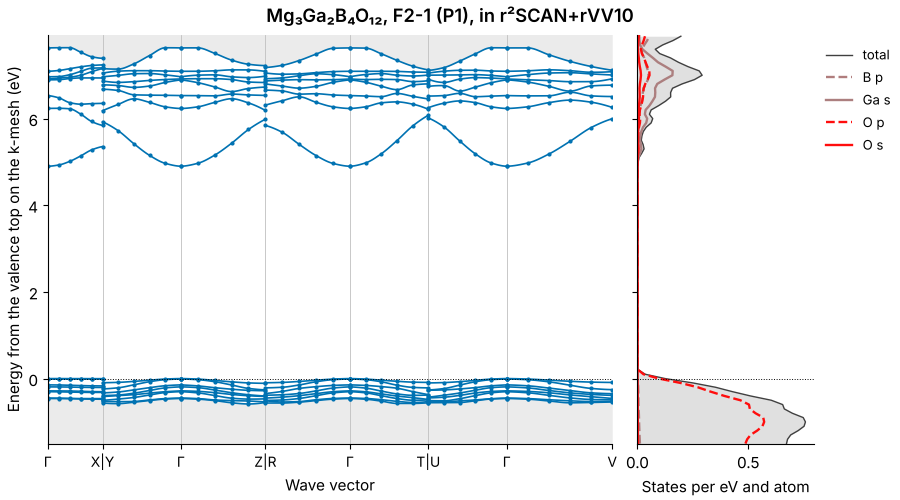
Bands and density of states of F2-1, in its cell of 63 atoms. The gap is 4.90 eV and direct. The valence top lies at Γ with most weight on O p, and the conduction bottom at Γ with most on Ga s. Dots are calculated levels and lines join them in order of energy; only 16 bands round the valence top were kept, and any others lie in the grey areas.

F3-1, one ordering of polymorph F3, has 21 atoms in the cell that was calculated.
Its relaxation, from the learned potential's structure, with the volume in Å³/atom, the pressure in GPa, the largest force in eV/Å and the energy in meV/atom above the last step's:
9.594 +0.67 0.259 +1.10
9.509 -0.17 0.085 +0.06
9.508 +0.01 0.044 +0.01
9.506 -0.01 0.013 0.00
Relaxed:
P-1; a 3.119, b 7.619, c 8.721, α 78.8, β 79.9, γ 84.0
Mg 1d 0.500 0.000 0.000
Mg 2i 0.708 0.855 0.626
Ga 2i 0.093 0.691 0.966
B 2i 0.225 0.512 0.710
B 2i 0.882 0.811 0.290
O 2i 0.253 0.476 0.875
O 2i 0.989 0.858 0.125
O 2i 0.833 0.633 0.356
O 2i 0.240 0.681 0.637
O 2i 0.608 0.805 0.875
O 2i 0.825 0.939 0.381
Mg has 6 O at 1.98–2.24 Å; Ga has 5 O at 1.88–2.02 Å; B has 3 O at 1.33–1.43 Å.
By those neighbours, the Mg polyhedra share corners and edges with one another and form sheets; the Ga polyhedra share corners and edges with one another and form chains; the B polyhedra share corners with one another and form isolated groups. All the bonds between cations and anions together form a three-dimensional network.

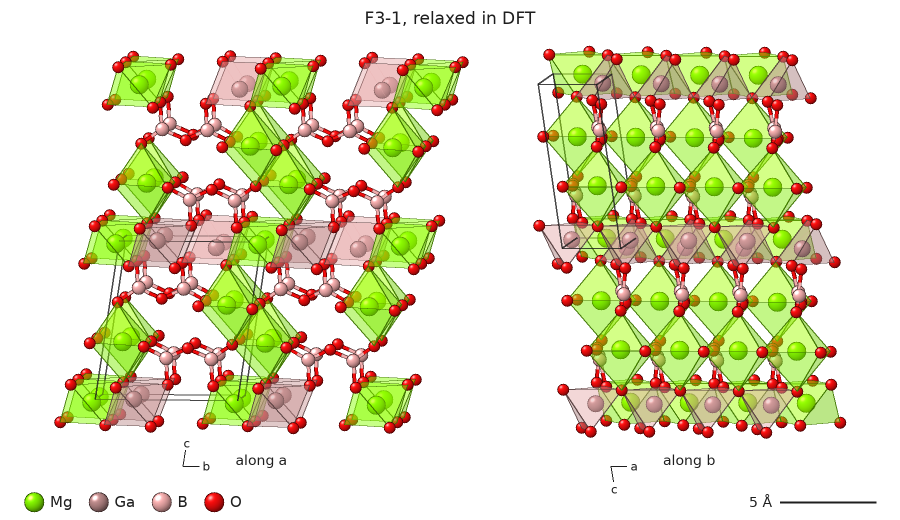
F3-1, relaxed in DFT, seen along a (left) and along b (right), with its conventional cell outlined. Polyhedra are drawn round Mg and Ga.

Volume 9.51 Å³/atom. Energy +5.1 meV/atom above DFT's lowest, where the learned potential had +4.3 above its own lowest of these.
On the final k-mesh, 8×3×3, the largest force is 0.014 eV/Å.
The gap is 4.56 eV, and direct.
The valence top lies at Γ, and is 96% O p. Its inverse masses along x, y and z are -0.05, 0.28 and 0.48 per electron mass.
The conduction bottom lies at Γ, and is 57% Ga s, 26% O s, 11% O p and 3% Mg s. Its inverse masses along x, y and z are 2.57, 2.05 and 1.56 per electron mass.
The relaxation and the bands in r²SCAN+rVV10 took 1045 s on 16 CPU cores (AMD EPYC).
In our DFT code, on that code's own k-mesh, r²SCAN without rVV10 gives a gap of 4.63 eV and the hybrid with 32.1% exact exchange 7.69 eV. That share is 1/ε∞, with ε∞ = 3.11 from r²SCAN's linear response for F2-1, since this one's own ε∞ wasn't calculated. Adding the shift gives 7.62 eV.
The bands nearest the valence top, in eV from it:
Γ: -1.06 -1.03 -0.99 -0.89 -0.74 -0.64 -0.13 0.00 4.56 6.28 7.14 7.50 7.95 8.04 8.46 8.82
X: -1.15 -1.12 -1.06 -0.99 -0.70 -0.58 -0.32 -0.13 4.95 6.23 6.58 7.83 7.96 8.04 8.60 8.70
Y: -1.22 -1.05 -1.02 -0.98 -0.76 -0.64 -0.15 -0.08 5.44 5.71 7.39 7.40 7.83 8.00 8.59 8.60
Z: -1.73 -1.57 -1.29 -1.25 -0.96 -0.86 -0.25 -0.17 6.27 6.32 7.13 7.16 8.27 8.49 9.33 9.51
R: -1.58 -1.51 -1.43 -1.13 -1.02 -0.88 -0.41 -0.17 6.04 6.24 7.07 7.24 8.34 8.53 9.44 9.74
T: -1.57 -1.30 -1.27 -1.13 -0.97 -0.90 -0.32 -0.26 6.01 6.21 7.08 7.18 8.44 8.47 9.44 9.71
U: -1.65 -1.41 -1.25 -1.19 -1.15 -1.12 -0.21 -0.19 6.26 6.31 7.05 7.24 8.37 8.44 9.28 9.53
V: -1.28 -1.22 -0.99 -0.86 -0.81 -0.62 -0.19 -0.18 5.57 5.78 7.22 7.22 7.90 8.06 8.47 8.73
0.5 of the way from Γ to X: -1.09 -1.07 -1.00 -0.99 -0.69 -0.62 -0.24 -0.06 4.74 6.26 6.82 7.71 7.96 8.04 8.51 8.78
0.5 of the way from Y to Γ: -1.23 -1.10 -1.00 -0.91 -0.75 -0.64 -0.14 -0.04 4.88 6.15 7.19 7.49 7.89 8.03 8.49 8.74
0.5 of the way from Γ to Z: -1.39 -1.30 -1.23 -1.07 -0.98 -0.76 -0.19 -0.04 6.21 7.06 7.24 7.34 8.11 8.40 9.34 9.41
0.5 of the way from R to Γ: -1.36 -1.34 -1.26 -1.12 -1.06 -0.79 -0.23 -0.03 6.28 7.07 7.13 7.30 8.23 8.32 9.22 9.46
0.5 of the way from Γ to T: -1.46 -1.27 -1.23 -1.16 -1.04 -0.74 -0.19 -0.09 6.28 7.02 7.19 7.28 8.23 8.30 9.28 9.37
0.5 of the way from U to Γ: -1.41 -1.27 -1.26 -1.11 -1.03 -0.83 -0.23 -0.03 6.22 7.09 7.22 7.31 8.14 8.42 9.23 9.48
0.5 of the way from Γ to V: -1.21 -1.09 -1.03 -0.95 -0.70 -0.64 -0.20 -0.07 4.97 6.13 6.97 7.67 7.91 7.99 8.59 8.63
The density of states per eV and atom, smeared by 0.1 eV, against the energy in eV from the valence top. An orbital's share counts only what lies in the atoms' spheres. Energies with no states are left out. Columns: total, B s, B p, O p, Ga s.
-8.0: 0.52 0.11 0.05 0.29 0.01
-7.8: 0.16 0.03 0.02 0.09 0.00
-7.6: 0.14 0.01 0.01 0.07 0.01
-7.4: 0.31 0.02 0.03 0.16 0.04
-7.2: 0.13 0.01 0.01 0.07 0.02
-7.0: 0.25 0.01 0.02 0.13 0.03
-6.8: 0.11 0.01 0.01 0.05 0.01
-6.6: 0.10 0.00 0.01 0.05 0.00
-6.4: 0.34 0.00 0.05 0.19 0.01
-6.2: 0.21 0.00 0.02 0.11 0.01
-6.0: 0.29 0.01 0.02 0.15 0.01
-5.8: 0.33 0.01 0.03 0.18 0.01
-5.6: 0.37 0.01 0.04 0.20 0.01
-5.4: 0.38 0.01 0.04 0.21 0.00
-5.2: 0.42 0.01 0.05 0.24 0.01
-5.0: 0.37 0.01 0.04 0.21 0.01
-4.8: 0.36 0.01 0.03 0.20 0.01
-4.6: 0.43 0.01 0.04 0.24 0.01
-4.4: 0.34 0.01 0.03 0.19 0.01
-4.2: 0.37 0.01 0.04 0.21 0.01
-4.0: 0.46 0.01 0.05 0.28 0.01
-3.8: 0.42 0.01 0.04 0.26 0.00
-3.6: 0.39 0.01 0.03 0.24 0.00
-3.4: 0.45 0.00 0.03 0.27 0.00
-3.2: 0.48 0.00 0.03 0.30 0.00
-3.0: 0.47 0.00 0.02 0.30 0.00
-2.8: 0.51 0.00 0.02 0.32 0.00
-2.6: 0.54 0.00 0.01 0.35 0.00
-2.4: 0.54 0.00 0.01 0.36 0.00
-2.2: 0.54 0.00 0.01 0.37 0.00
-2.0: 0.68 0.00 0.01 0.48 0.00
-1.8: 0.69 0.00 0.01 0.49 0.00
-1.6: 0.75 0.00 0.01 0.54 0.00
-1.4: 0.82 0.00 0.01 0.60 0.00
-1.2: 0.89 0.00 0.01 0.66 0.00
-1.0: 0.77 0.00 0.01 0.58 0.00
-0.8: 0.45 0.00 0.00 0.34 0.00
-0.6: 0.14 0.00 0.00 0.11 0.00
-0.4: 0.15 0.00 0.00 0.12 0.00
-0.2: 0.59 0.00 0.00 0.44 0.00
0.0: 0.21 0.00 0.00 0.16 0.00
0.2: 0.01 0.00 0.00 0.00 0.00
4.6: 0.01 0.00 0.00 0.00 0.00
4.8: 0.01 0.00 0.00 0.00 0.01
5.0: 0.02 0.00 0.00 0.00 0.01
5.2: 0.04 0.00 0.00 0.01 0.02
5.4: 0.03 0.00 0.00 0.01 0.02
5.6: 0.05 0.00 0.00 0.01 0.03
5.8: 0.02 0.00 0.00 0.01 0.01
6.0: 0.06 0.00 0.01 0.01 0.03
6.2: 0.17 0.00 0.03 0.03 0.07
6.4: 0.28 0.00 0.05 0.06 0.14
6.6: 0.13 0.00 0.02 0.03 0.07
6.8: 0.06 0.00 0.00 0.01 0.04
7.0: 0.26 0.00 0.03 0.06 0.15
7.2: 0.39 0.00 0.05 0.09 0.24
7.4: 0.19 0.00 0.02 0.04 0.10
7.6: 0.09 0.00 0.01 0.02 0.02
7.8: 0.13 0.00 0.02 0.02 0.03
8.0: 0.22 0.00 0.04 0.03 0.02
8.2: 0.32 0.00 0.06 0.07 0.07
8.4: 0.34 0.00 0.07 0.09 0.12
8.6: 0.22 0.00 0.04 0.04 0.06
8.8: 0.15 0.00 0.03 0.02 0.03
9.0: 0.04 0.00 0.00 0.00 0.06
9.2: 0.18 0.00 0.01 0.01 3.35
9.4: 0.87 0.00 0.01 0.03 28.07
9.6: 0.42 0.00 0.02 0.03 7.70
9.8: 0.23 0.00 0.02 0.03 0.30
10.0: 0.31 0.00 0.02 0.05 0.10
10.2: 0.21 0.00 0.02 0.03 0.04
10.4: 0.21 0.00 0.03 0.03 0.01
10.6: 0.25 0.00 0.04 0.04 0.01
10.8: 0.25 0.00 0.03 0.03 0.00
11.0: 0.23 0.00 0.02 0.03 0.00
11.2: 0.27 0.01 0.02 0.04 0.00
11.4: 0.24 0.01 0.01 0.04 0.00
11.6: 0.24 0.00 0.01 0.04 0.00
11.8: 0.23 0.01 0.01 0.04 0.00
12.0: 0.35 0.01 0.01 0.05 0.00
12.2: 0.37 0.01 0.02 0.05 0.00
12.4: 0.36 0.01 0.02 0.05 0.00
12.6: 0.41 0.01 0.02 0.06 0.00
12.8: 0.42 0.01 0.02 0.06 0.00
13.0: 0.41 0.01 0.02 0.06 0.00
13.2: 0.36 0.01 0.02 0.05 0.00
13.4: 0.29 0.01 0.01 0.04 0.00
13.6: 0.22 0.01 0.01 0.04 0.00
13.8: 0.19 0.01 0.01 0.03 0.00

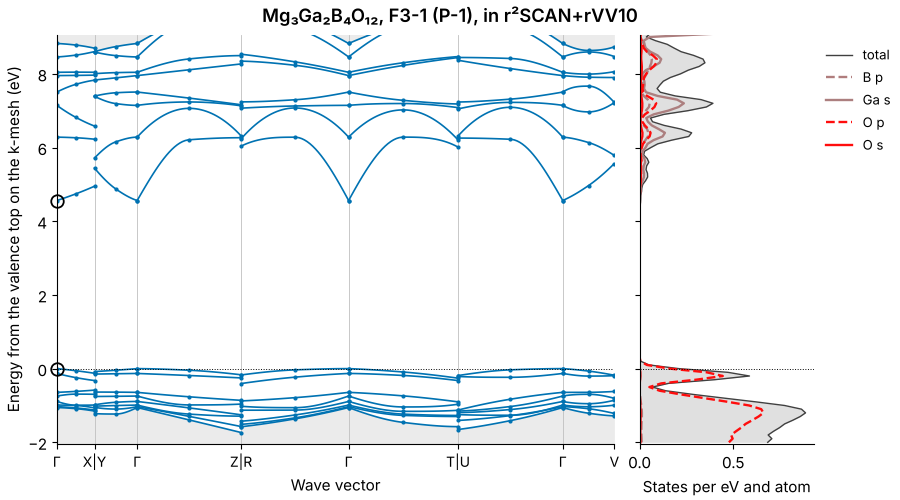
Bands and density of states of F3-1, in its cell of 21 atoms. The gap is 4.56 eV and direct. The valence top lies at Γ with most weight on O p, and the conduction bottom at Γ with most on Ga s. Dots are calculated levels and lines join them in order of energy; only 16 bands round the valence top were kept, and any others lie in the grey areas. Rings mark the band edges.

F3-63, an ordering of polymorph F3, has 63 atoms in the cell that was calculated.
Its relaxation, from the learned potential's structure, with the volume in Å³/atom, the pressure in GPa, the largest force in eV/Å and the energy in meV/atom above the last step's:
9.259 -0.27 2.351 +20.85
9.187 +0.76 0.720 +0.92
9.263 +0.09 0.529 +0.94
9.255 -0.15 0.162 +0.06
9.236 +0.06 0.114 +0.02
9.242 0.00 0.034 0.00
Relaxed:
P1; a 8.653, b 9.030, c 9.585, α 96.3, β 112.2, γ 116.8
Mg 0.833 0.831 0.001
Mg 0.820 0.501 0.982
Mg 0.591 0.737 0.369
Mg 0.502 0.498 0.999
Mg 0.843 0.167 0.020
Mg 0.490 0.169 0.976
Mg 0.266 0.410 0.369
Mg 0.067 0.925 0.633
Mg 0.743 0.596 0.634
Ga 0.179 0.497 0.026
Ga 0.421 0.261 0.640
Ga 0.167 0.167 0.001
Ga 0.512 0.829 0.018
Ga 0.147 0.832 0.973
Ga 0.914 0.071 0.364
B 0.520 0.010 0.287
B 0.740 0.930 0.710
B 0.272 0.073 0.300
B 0.481 0.984 0.718
B 0.190 0.684 0.288
B 0.401 0.590 0.707
B 0.933 0.747 0.290
B 0.145 0.653 0.708
B 0.849 0.342 0.280
B 0.063 0.262 0.702
B 0.595 0.403 0.292
B 0.815 0.323 0.715
O 0.127 0.659 0.122
O 0.870 0.012 0.874
O 0.578 0.946 0.648
O 0.668 0.986 0.367
O 0.141 0.999 0.137
O 0.888 0.350 0.878
O 0.343 0.023 0.642
O 0.430 0.055 0.360
O 0.455 0.652 0.122
O 0.527 0.344 0.861
O 0.770 0.836 0.614
O 0.244 0.170 0.400
O 0.792 0.330 0.123
O 0.532 0.676 0.869
O 0.236 0.601 0.641
O 0.326 0.649 0.365
O 0.799 0.660 0.131
O 0.537 0.997 0.878
O 0.005 0.684 0.632
O 0.099 0.737 0.355
O 0.140 0.319 0.125
O 0.196 0.014 0.878
O 0.432 0.491 0.615
O 0.905 0.848 0.387
O 0.446 0.977 0.121
O 0.193 0.336 0.866
O 0.907 0.283 0.640
O 0.989 0.304 0.358
O 0.465 0.322 0.127
O 0.216 0.684 0.876
O 0.666 0.346 0.634
O 0.755 0.383 0.353
O 0.792 0.982 0.134
O 0.877 0.686 0.874
O 0.090 0.165 0.603
O 0.567 0.500 0.387
Mg has 6 O at 1.95–2.36 Å; Ga has 5 or 6 O at 1.84–2.13 Å; B has 3 O at 1.32–1.43 Å.
By those neighbours, the Mg polyhedra share corners and edges with one another and form a three-dimensional network; the Ga polyhedra share corners and edges with one another and form isolated groups and chains; the B polyhedra share corners with one another and form isolated groups. All the bonds between cations and anions together form a three-dimensional network.

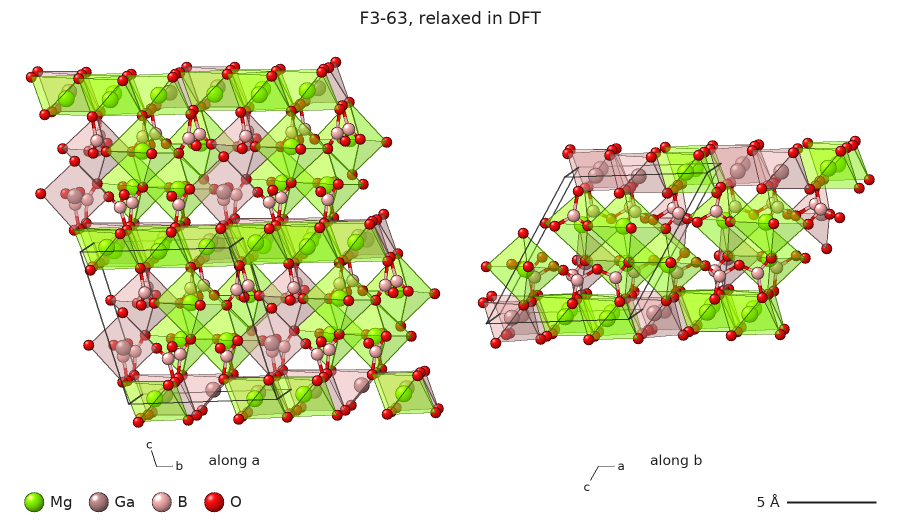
F3-63, relaxed in DFT, seen along a (left) and along b (right), with its conventional cell outlined. Polyhedra are drawn round Mg and Ga.

Volume 9.24 Å³/atom. Energy +12.1 meV/atom above DFT's lowest, where the learned potential had +14.8 above its own lowest of these.
On the final k-mesh, 4×3×3, the largest force is 0.034 eV/Å.
The gap is 4.86 eV, and the smallest direct one 4.88 eV.
The valence top lies at k = (-0.250, 0.000, 0.333) in the calculated cell's axes, and is 96% O p. Its inverse masses along x, y and z are 0.09, 0.04 and 0.37 per electron mass.
The conduction bottom lies at k = (0.000, 0.000, 0.000) in the calculated cell's axes, and is 54% Ga s, 28% O s, 9% O p and 4% Mg s. Its inverse masses along x, y and z are 2.00, 2.34 and 1.82 per electron mass.
The relaxation and the bands in r²SCAN+rVV10 took 8345 s on 16 CPU cores (Intel(R) Xeon(R) Processor).
In our DFT code, on that code's own k-mesh, r²SCAN without rVV10 gives a gap of 4.93 eV and the hybrid with 32.1% exact exchange 8.01 eV. That share is 1/ε∞, with ε∞ = 3.11 from r²SCAN's linear response for F2-1, since this one's own ε∞ wasn't calculated. Adding the shift gives 7.94 eV.
The density of states per eV and atom, smeared by 0.1 eV, against the energy in eV from the valence top. An orbital's share counts only what lies in the atoms' spheres. Energies with no states are left out. Columns: total, B s, B p, O p, Ga s.
-8.0: 0.33 0.07 0.03 0.18 0.00
-7.8: 0.11 0.02 0.01 0.06 0.00
-7.6: 0.14 0.01 0.01 0.07 0.01
-7.4: 0.18 0.01 0.02 0.09 0.02
-7.2: 0.17 0.01 0.02 0.09 0.02
-7.0: 0.18 0.01 0.02 0.09 0.02
-6.8: 0.22 0.01 0.03 0.11 0.02
-6.6: 0.23 0.01 0.03 0.12 0.01
-6.4: 0.19 0.01 0.02 0.10 0.01
-6.2: 0.26 0.01 0.03 0.14 0.01
-6.0: 0.36 0.01 0.04 0.20 0.01
-5.8: 0.41 0.01 0.05 0.22 0.01
-5.6: 0.42 0.01 0.05 0.23 0.01
-5.4: 0.35 0.01 0.04 0.20 0.01
-5.2: 0.37 0.01 0.04 0.20 0.01
-5.0: 0.34 0.01 0.04 0.19 0.01
-4.8: 0.35 0.01 0.04 0.20 0.01
-4.6: 0.40 0.01 0.04 0.23 0.01
-4.4: 0.36 0.01 0.03 0.21 0.01
-4.2: 0.34 0.00 0.03 0.20 0.01
-4.0: 0.39 0.00 0.03 0.23 0.01
-3.8: 0.40 0.00 0.03 0.24 0.01
-3.6: 0.38 0.00 0.02 0.22 0.01
-3.4: 0.43 0.00 0.02 0.26 0.00
-3.2: 0.45 0.00 0.02 0.28 0.00
-3.0: 0.45 0.00 0.02 0.28 0.00
-2.8: 0.46 0.00 0.02 0.30 0.00
-2.6: 0.50 0.00 0.01 0.32 0.00
-2.4: 0.50 0.00 0.01 0.33 0.00
-2.2: 0.56 0.00 0.01 0.38 0.00
-2.0: 0.59 0.00 0.01 0.41 0.00
-1.8: 0.62 0.00 0.01 0.44 0.00
-1.6: 0.79 0.00 0.01 0.57 0.00
-1.4: 0.81 0.00 0.01 0.59 0.00
-1.2: 0.81 0.00 0.01 0.60 0.00
-1.0: 0.77 0.00 0.01 0.58 0.00
-0.8: 0.64 0.00 0.00 0.48 0.00
-0.6: 0.47 0.00 0.00 0.36 0.00
-0.4: 0.31 0.00 0.00 0.24 0.00
-0.2: 0.38 0.00 0.00 0.29 0.00
0.0: 0.19 0.00 0.00 0.15 0.00
0.2: 0.01 0.00 0.00 0.01 0.00
5.2: 0.02 0.00 0.00 0.00 0.01
5.4: 0.03 0.00 0.00 0.00 0.02
5.6: 0.08 0.00 0.01 0.01 0.04
5.8: 0.11 0.00 0.02 0.02 0.05
6.0: 0.11 0.00 0.02 0.02 0.05
6.2: 0.12 0.00 0.02 0.02 0.05
6.4: 0.11 0.00 0.02 0.02 0.05
6.6: 0.12 0.00 0.02 0.03 0.06
6.8: 0.16 0.00 0.03 0.03 0.07
7.0: 0.23 0.00 0.03 0.05 0.13
7.2: 0.23 0.00 0.04 0.05 0.11
7.4: 0.21 0.00 0.04 0.04 0.07
7.6: 0.19 0.00 0.04 0.04 0.06
7.8: 0.21 0.00 0.05 0.04 0.04
8.0: 0.23 0.00 0.05 0.05 0.03
8.2: 0.27 0.00 0.04 0.06 0.05
8.4: 0.27 0.00 0.04 0.07 0.06
8.6: 0.19 0.00 0.03 0.05 0.06
8.8: 0.11 0.00 0.01 0.02 0.04
9.0: 0.14 0.00 0.02 0.03 0.05
9.2: 0.12 0.00 0.01 0.02 0.03
9.4: 0.10 0.00 0.01 0.01 0.02
9.6: 0.14 0.00 0.02 0.02 0.03
9.8: 0.18 0.00 0.02 0.02 0.04
10.0: 0.25 0.00 0.03 0.03 0.08
10.2: 0.25 0.00 0.03 0.03 0.17
10.4: 0.25 0.00 0.02 0.03 0.32
10.6: 0.28 0.00 0.02 0.04 0.29
10.8: 0.27 0.01 0.01 0.04 0.30
11.0: 0.27 0.01 0.01 0.04 0.39
11.2: 0.26 0.00 0.01 0.03 0.36
11.4: 0.23 0.00 0.01 0.03 0.34
11.6: 0.23 0.01 0.01 0.03 0.45
11.8: 0.24 0.01 0.01 0.03 0.55
12.0: 0.29 0.01 0.01 0.04 0.71
12.2: 0.29 0.01 0.01 0.04 0.52
12.4: 0.34 0.01 0.01 0.05 0.60
12.6: 0.40 0.01 0.02 0.06 0.66
12.8: 0.39 0.01 0.02 0.06 0.47
13.0: 0.39 0.01 0.02 0.05 0.36
13.2: 0.41 0.01 0.02 0.06 0.35
13.4: 0.39 0.01 0.02 0.06 0.33
13.6: 0.33 0.01 0.01 0.05 0.22
13.8: 0.42 0.01 0.02 0.06 0.19
14.0: 0.44 0.01 0.02 0.07 0.20

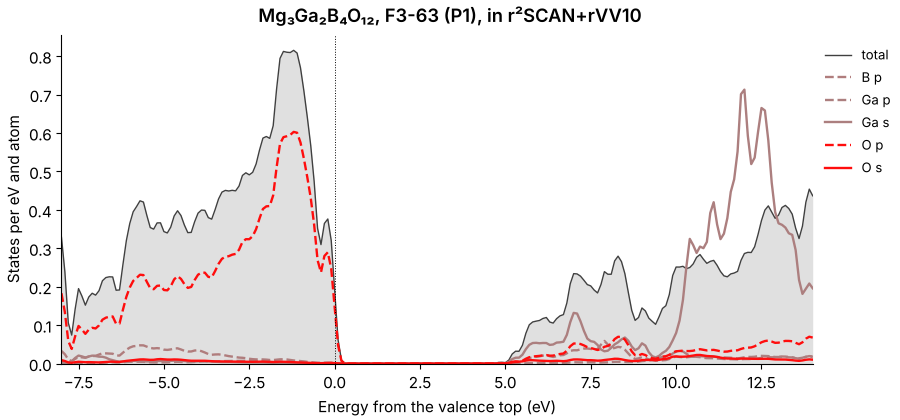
Density of states of F3-63, smeared by 0.1 eV. The gap on the k-mesh is 4.86 eV. The valence top has most weight on O p, and the conduction bottom on Ga s. No bands along a path were calculated for this cell of 63 atoms. The projection on Ga s passes the total in places, and is unreliable there.

F3-7, an ordering of polymorph F3, has 63 atoms in the cell that was calculated.
Its relaxation, from the learned potential's structure, with the volume in Å³/atom, the pressure in GPa, the largest force in eV/Å and the energy in meV/atom above the last step's:
9.290 +0.94 0.267 +0.62
9.282 -0.08 0.032 0.00
Relaxed:
P1; a 8.624, b 9.044, c 9.629, α 96.6, β 111.8, γ 116.8
Mg 0.834 0.835 0.999
Mg 0.595 0.742 0.371
Mg 0.403 0.255 0.630
Mg 0.501 0.502 0.999
Mg 0.846 0.167 0.022
Mg 0.270 0.411 0.370
Mg 0.068 0.922 0.632
Mg 0.153 0.834 0.975
Mg 0.735 0.590 0.634
Ga 0.181 0.500 0.022
Ga 0.819 0.508 0.969
Ga 0.492 0.172 0.975
Ga 0.166 0.165 0.000
Ga 0.512 0.829 0.022
Ga 0.922 0.073 0.363
B 0.524 0.017 0.286
B 0.740 0.929 0.709
B 0.263 0.073 0.290
B 0.476 0.983 0.715
B 0.184 0.677 0.286
B 0.403 0.595 0.707
B 0.931 0.742 0.290
B 0.147 0.652 0.715
B 0.848 0.341 0.284
B 0.065 0.261 0.702
B 0.597 0.404 0.294
B 0.811 0.322 0.712
O 0.112 0.645 0.120
O 0.871 0.013 0.873
O 0.574 0.939 0.650
O 0.670 0.991 0.367
O 0.137 0.998 0.127
O 0.886 0.353 0.880
O 0.336 0.015 0.640
O 0.426 0.058 0.353
O 0.459 0.654 0.126
O 0.543 0.347 0.875
O 0.774 0.837 0.615
O 0.225 0.162 0.385
O 0.783 0.319 0.123
O 0.532 0.678 0.871
O 0.239 0.608 0.643
O 0.327 0.649 0.362
O 0.800 0.658 0.129
O 0.541 0.009 0.881
O 0.007 0.685 0.644
O 0.093 0.728 0.355
O 0.141 0.322 0.122
O 0.212 0.031 0.878
O 0.436 0.500 0.615
O 0.900 0.842 0.384
O 0.458 0.987 0.122
O 0.197 0.338 0.866
O 0.905 0.277 0.643
O 0.991 0.307 0.359
O 0.469 0.323 0.129
O 0.217 0.675 0.880
O 0.667 0.346 0.637
O 0.758 0.386 0.357
O 0.793 0.982 0.133
O 0.865 0.677 0.872
O 0.094 0.166 0.603
O 0.565 0.499 0.386
Mg has 6 O at 1.94–2.32 Å; Ga has 5 or 6 O at 1.85–2.27 Å (uncounted ones from 2.30); B has 3 O at 1.32–1.43 Å.
By those neighbours, the Mg polyhedra share corners and edges with one another and form sheets; the Ga polyhedra share corners and edges with one another and form sheets; the B polyhedra share corners with one another and form isolated groups. All the bonds between cations and anions together form a three-dimensional network.

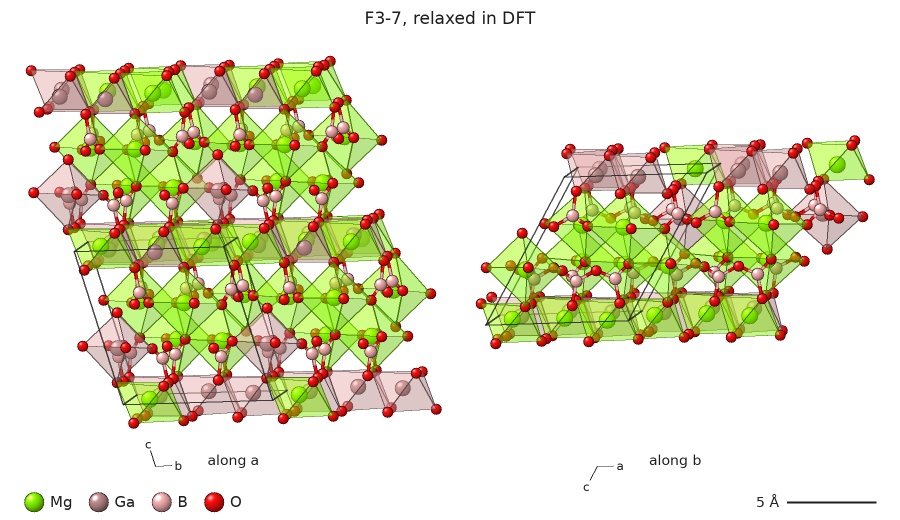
F3-7, relaxed in DFT, seen along a (left) and along b (right), with its conventional cell outlined. Polyhedra are drawn round Mg and Ga.

Volume 9.28 Å³/atom. Energy +9.0 meV/atom above DFT's lowest, where the learned potential had +11.2 above its own lowest of these.
On the final k-mesh, 4×3×3, the largest force is 0.032 eV/Å.
The gap is 4.80 eV, and direct to within 0.005 eV.
The valence top lies at k = (-0.250, -0.333, 0.333) in the calculated cell's axes, and is 97% O p. Its inverse masses along x, y and z are 0.20, 0.15 and 0.29 per electron mass.
The conduction bottom lies at k = (0.000, 0.000, 0.000) in the calculated cell's axes, and is 54% Ga s, 27% O s, 10% O p and 4% Mg s. Its inverse masses along x, y and z are 2.10, 2.29 and 1.78 per electron mass.
The relaxation and the bands in r²SCAN+rVV10 took 5276 s on 16 CPU cores (AMD EPYC).
In our DFT code, on that code's own k-mesh, r²SCAN without rVV10 gives a gap of 4.87 eV and the hybrid with 32.1% exact exchange 7.94 eV. That share is 1/ε∞, with ε∞ = 3.11 from r²SCAN's linear response for F2-1, since this one's own ε∞ wasn't calculated. Adding the shift gives 7.87 eV.
The density of states per eV and atom, smeared by 0.1 eV, against the energy in eV from the valence top. An orbital's share counts only what lies in the atoms' spheres. Energies with no states are left out. Columns: total, B p, O p, Ga s.
-8.0: 0.20 0.02 0.11 0.00
-7.8: 0.10 0.01 0.06 0.00
-7.6: 0.12 0.01 0.06 0.01
-7.4: 0.28 0.02 0.14 0.03
-7.2: 0.20 0.02 0.10 0.02
-7.0: 0.18 0.02 0.09 0.02
-6.8: 0.19 0.02 0.10 0.01
-6.6: 0.19 0.02 0.10 0.01
-6.4: 0.24 0.03 0.13 0.00
-6.2: 0.29 0.03 0.16 0.01
-6.0: 0.34 0.04 0.18 0.01
-5.8: 0.40 0.04 0.22 0.01
-5.6: 0.35 0.04 0.19 0.00
-5.4: 0.38 0.04 0.21 0.01
-5.2: 0.36 0.04 0.20 0.01
-5.0: 0.35 0.03 0.19 0.01
-4.8: 0.35 0.03 0.19 0.01
-4.6: 0.37 0.03 0.21 0.01
-4.4: 0.40 0.04 0.23 0.01
-4.2: 0.39 0.04 0.23 0.01
-4.0: 0.41 0.04 0.25 0.01
-3.8: 0.37 0.03 0.22 0.01
-3.6: 0.40 0.03 0.24 0.00
-3.4: 0.42 0.02 0.25 0.00
-3.2: 0.44 0.02 0.28 0.00
-3.0: 0.45 0.02 0.28 0.00
-2.8: 0.47 0.02 0.30 0.00
-2.6: 0.50 0.01 0.33 0.00
-2.4: 0.49 0.01 0.33 0.00
-2.2: 0.56 0.01 0.38 0.00
-2.0: 0.67 0.01 0.46 0.00
-1.8: 0.74 0.01 0.52 0.00
-1.6: 0.78 0.01 0.56 0.00
-1.4: 0.85 0.01 0.62 0.00
-1.2: 0.88 0.01 0.66 0.00
-1.0: 0.76 0.01 0.58 0.00
-0.8: 0.50 0.00 0.38 0.00
-0.6: 0.29 0.00 0.22 0.00
-0.4: 0.21 0.00 0.16 0.00
-0.2: 0.34 0.00 0.26 0.00
0.0: 0.26 0.00 0.20 0.00
0.2: 0.01 0.00 0.01 0.00
5.0: 0.01 0.00 0.00 0.00
5.2: 0.03 0.00 0.00 0.02
5.4: 0.04 0.00 0.01 0.02
5.6: 0.07 0.01 0.01 0.03
5.8: 0.08 0.01 0.01 0.04
6.0: 0.09 0.01 0.02 0.04
6.2: 0.11 0.02 0.02 0.05
6.4: 0.17 0.03 0.03 0.08
6.6: 0.17 0.03 0.04 0.09
6.8: 0.17 0.02 0.04 0.10
7.0: 0.20 0.03 0.05 0.11
7.2: 0.19 0.03 0.04 0.08
7.4: 0.21 0.04 0.05 0.09
7.6: 0.22 0.04 0.05 0.08
7.8: 0.19 0.05 0.04 0.03
8.0: 0.24 0.05 0.05 0.04
8.2: 0.24 0.04 0.06 0.06
8.4: 0.29 0.04 0.08 0.09
8.6: 0.20 0.03 0.05 0.10
8.8: 0.14 0.01 0.02 0.09
9.0: 0.08 0.01 0.01 0.05
9.2: 0.08 0.01 0.01 0.05
9.4: 0.16 0.02 0.02 0.22
9.6: 0.30 0.02 0.02 5.22
9.8: 0.74 0.02 0.03 20.91
10.0: 0.38 0.03 0.03 6.08
10.2: 0.26 0.03 0.03 0.32
10.4: 0.35 0.03 0.03 3.35
10.6: 0.35 0.02 0.04 2.87
10.8: 0.27 0.02 0.03 0.13
11.0: 0.23 0.01 0.03 0.02
11.2: 0.20 0.01 0.03 0.01
11.4: 0.21 0.01 0.03 0.00
11.6: 0.21 0.01 0.03 0.00
11.8: 0.25 0.01 0.04 0.00
12.0: 0.28 0.01 0.04 0.00
12.2: 0.32 0.01 0.05 0.00
12.4: 0.36 0.01 0.06 0.00
12.6: 0.40 0.02 0.06 0.00
12.8: 0.40 0.02 0.06 0.00
13.0: 0.39 0.02 0.06 0.00
13.2: 0.34 0.02 0.05 0.00
13.4: 0.36 0.02 0.06 0.00
13.6: 0.38 0.02 0.06 0.00

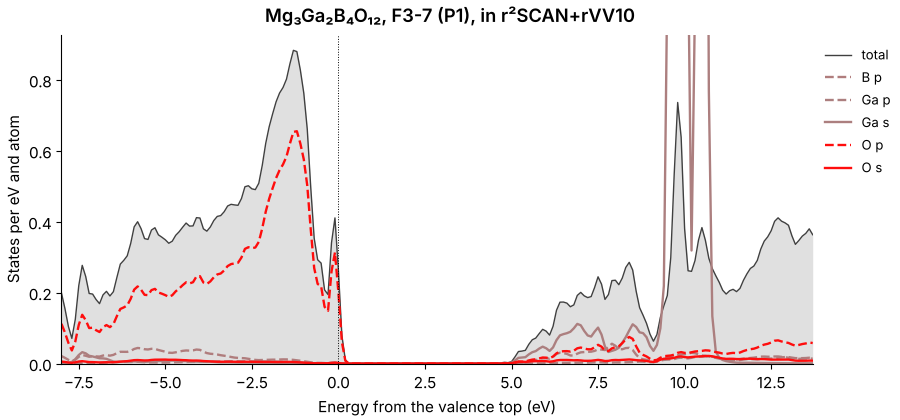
Density of states of F3-7, smeared by 0.1 eV. The gap on the k-mesh is 4.80 eV. The valence top has most weight on O p, and the conduction bottom on Ga s. No bands along a path were calculated for this cell of 63 atoms. The projection on Ga s passes the total in places, and is unreliable there.

S13, an ordered state, has 63 atoms in the cell that was calculated.
Its relaxation, from the learned potential's structure, with the volume in Å³/atom, the pressure in GPa, the largest force in eV/Å and the energy in meV/atom above the last step's:
9.666 +0.67 0.268 +0.92
9.592 -0.29 0.132 +0.29
9.620 +0.01 0.053 +0.04
9.616 +0.03 0.031 0.00
Relaxed:
P-1; a 3.136, b 10.477, c 18.856, α 80.6, β 86.7, γ 82.6
Mg 1d 0.500 0.000 0.000
Mg 2i 0.902 0.465 0.840
Mg 2i 0.919 0.667 0.667
Mg 2i 0.161 0.132 0.507
Mg 2i 0.504 0.202 0.827
Ga 2i 0.337 0.745 0.781
Ga 2i 0.515 0.410 0.447
Ga 2i 0.078 0.923 0.886
B 2i 0.298 0.634 0.926
B 2i 0.916 0.256 0.966
B 2i 0.521 0.300 0.593
B 2i 0.272 0.923 0.633
B 2i 0.498 0.411 0.701
B 2i 0.088 0.033 0.741
O 2i 0.383 0.754 0.883
O 2i 0.953 0.129 0.005
O 2i 0.844 0.360 0.004
O 2i 0.352 0.530 0.894
O 2i 0.880 0.650 0.773
O 2i 0.957 0.274 0.893
O 2i 0.480 0.537 0.662
O 2i 0.368 0.798 0.672
O 2i 0.181 0.028 0.669
O 2i 0.616 0.196 0.560
O 2i 0.941 0.684 0.561
O 2i 0.025 0.913 0.785
O 2i 0.054 0.137 0.774
O 2i 0.561 0.306 0.664
O 2i 0.534 0.018 0.894
O 2i 0.268 0.940 0.560
O 2i 0.460 0.393 0.774
O 2i 0.368 0.418 0.548
Mg has 6 O at 1.98–2.24 Å; Ga has 5 O at 1.87–2.05 Å; B has 3 O at 1.33–1.42 Å.
By those neighbours, the Mg polyhedra share corners and edges with one another and form sheets; the Ga polyhedra share corners and edges with one another and form chains; the B polyhedra share corners with one another and form isolated groups. All the bonds between cations and anions together form a three-dimensional network.

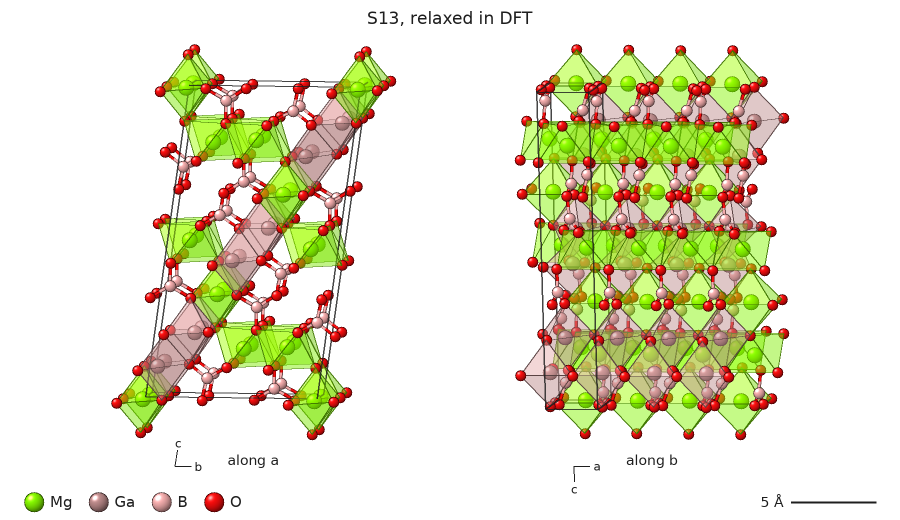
S13, relaxed in DFT, seen along a (left) and along b (right), with its conventional cell outlined. Polyhedra are drawn round Mg and Ga.

Volume 9.62 Å³/atom. Energy +8.2 meV/atom above DFT's lowest, where the learned potential had +6.3 above its own lowest of these.
On the final k-mesh, 7×3×2, the largest force is 0.030 eV/Å.
The gap is 4.49 eV, and direct.
The valence top lies at k = (0.000, 0.000, 0.000) in the calculated cell's axes, and is 96% O p. Its inverse masses along x, y and z are -0.03, 0.54 and 0.28 per electron mass.
The conduction bottom lies at k = (0.000, 0.000, 0.000) in the calculated cell's axes, and is 57% Ga s, 26% O s, 11% O p and 3% Mg s. Its inverse masses along x, y and z are 2.58, 1.71 and 1.89 per electron mass.
The relaxation and the bands in r²SCAN+rVV10 took 5166 s on 16 CPU cores (AMD EPYC).
In our DFT code, on that code's own k-mesh, r²SCAN without rVV10 gives a gap of 4.56 eV and the hybrid with 32.1% exact exchange 7.61 eV. That share is 1/ε∞, with ε∞ = 3.11 from r²SCAN's linear response for F2-1, since this one's own ε∞ wasn't calculated. Adding the shift gives 7.54 eV.
The density of states per eV and atom, smeared by 0.1 eV, against the energy in eV from the valence top. An orbital's share counts only what lies in the atoms' spheres. Energies with no states are left out. Columns: total, B s, B p, O p, Ga s.
-8.0: 0.47 0.10 0.04 0.26 0.01
-7.8: 0.25 0.05 0.03 0.14 0.01
-7.6: 0.18 0.02 0.02 0.09 0.02
-7.4: 0.31 0.02 0.03 0.16 0.03
-7.2: 0.14 0.01 0.01 0.07 0.02
-7.0: 0.21 0.01 0.02 0.11 0.03
-6.8: 0.12 0.01 0.01 0.06 0.01
-6.6: 0.08 0.00 0.01 0.05 0.00
-6.4: 0.34 0.00 0.05 0.19 0.01
-6.2: 0.15 0.00 0.02 0.08 0.00
-6.0: 0.27 0.01 0.02 0.14 0.01
-5.8: 0.32 0.01 0.03 0.17 0.01
-5.6: 0.41 0.01 0.04 0.22 0.01
-5.4: 0.36 0.01 0.04 0.20 0.00
-5.2: 0.45 0.01 0.05 0.25 0.01
-5.0: 0.43 0.01 0.04 0.24 0.01
-4.8: 0.36 0.01 0.03 0.20 0.01
-4.6: 0.40 0.01 0.03 0.22 0.01
-4.4: 0.40 0.01 0.03 0.23 0.01
-4.2: 0.38 0.01 0.04 0.22 0.01
-4.0: 0.44 0.01 0.04 0.26 0.00
-3.8: 0.43 0.01 0.04 0.26 0.00
-3.6: 0.39 0.00 0.03 0.24 0.01
-3.4: 0.47 0.00 0.03 0.29 0.00
-3.2: 0.49 0.00 0.03 0.31 0.00
-3.0: 0.48 0.00 0.02 0.30 0.00
-2.8: 0.49 0.00 0.02 0.31 0.00
-2.6: 0.54 0.00 0.02 0.36 0.00
-2.4: 0.52 0.00 0.01 0.35 0.00
-2.2: 0.55 0.00 0.01 0.37 0.00
-2.0: 0.67 0.00 0.01 0.47 0.00
-1.8: 0.66 0.00 0.01 0.47 0.00
-1.6: 0.76 0.00 0.01 0.55 0.00
-1.4: 0.81 0.00 0.01 0.59 0.00
-1.2: 0.86 0.00 0.01 0.64 0.00
-1.0: 0.74 0.00 0.01 0.56 0.00
-0.8: 0.50 0.00 0.00 0.38 0.00
-0.6: 0.15 0.00 0.00 0.11 0.00
-0.4: 0.19 0.00 0.00 0.15 0.00
-0.2: 0.57 0.00 0.00 0.43 0.00
0.0: 0.18 0.00 0.00 0.14 0.00
0.2: 0.01 0.00 0.00 0.00 0.00
4.6: 0.01 0.00 0.00 0.00 0.00
4.8: 0.02 0.00 0.00 0.00 0.01
5.0: 0.01 0.00 0.00 0.00 0.01
5.2: 0.03 0.00 0.00 0.01 0.02
5.4: 0.05 0.00 0.00 0.01 0.03
5.6: 0.04 0.00 0.00 0.01 0.03
5.8: 0.05 0.00 0.00 0.01 0.03
6.0: 0.07 0.00 0.01 0.01 0.03
6.2: 0.17 0.00 0.04 0.03 0.05
6.4: 0.20 0.00 0.04 0.04 0.08
6.6: 0.16 0.00 0.01 0.04 0.12
6.8: 0.13 0.00 0.03 0.03 0.04
7.0: 0.18 0.00 0.04 0.04 0.04
7.2: 0.25 0.00 0.02 0.06 0.16
7.4: 0.31 0.00 0.02 0.07 0.24
7.6: 0.18 0.00 0.02 0.03 0.09
7.8: 0.09 0.00 0.01 0.01 0.02
8.0: 0.22 0.00 0.04 0.04 0.03
8.2: 0.40 0.00 0.06 0.10 0.14
8.4: 0.25 0.00 0.04 0.07 0.10
8.6: 0.09 0.00 0.02 0.02 0.04
8.8: 0.21 0.00 0.04 0.02 0.10
9.0: 0.20 0.00 0.02 0.02 0.76
9.2: 0.50 0.00 0.01 0.02 14.66
9.4: 0.73 0.00 0.02 0.03 21.36
9.6: 0.32 0.00 0.03 0.05 1.98
9.8: 0.22 0.00 0.02 0.04 0.22
10.0: 0.19 0.00 0.02 0.03 0.04
10.2: 0.26 0.00 0.03 0.03 0.01
10.4: 0.25 0.00 0.04 0.03 0.01
10.6: 0.23 0.00 0.04 0.03 0.01
10.8: 0.23 0.00 0.02 0.03 0.01
11.0: 0.25 0.00 0.02 0.03 0.00
11.2: 0.31 0.01 0.02 0.05 0.00
11.4: 0.32 0.01 0.01 0.05 0.00
11.6: 0.27 0.00 0.01 0.04 0.00
11.8: 0.26 0.00 0.01 0.04 0.00
12.0: 0.36 0.01 0.02 0.05 0.00
12.2: 0.36 0.01 0.02 0.05 0.00
12.4: 0.33 0.01 0.01 0.04 0.00
12.6: 0.35 0.01 0.02 0.05 0.00
12.8: 0.39 0.01 0.02 0.06 0.00
13.0: 0.33 0.01 0.01 0.05 0.00
13.2: 0.31 0.01 0.01 0.04 0.00
13.4: 0.29 0.01 0.01 0.04 0.00

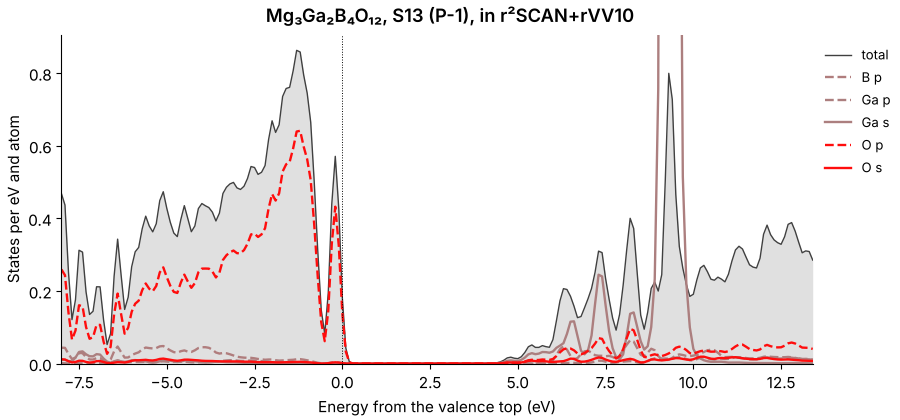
Density of states of S13, smeared by 0.1 eV. The gap on the k-mesh is 4.49 eV. The valence top has most weight on O p, and the conduction bottom on Ga s. No bands along a path were calculated for this cell of 63 atoms. The projection on Ga s passes the total in places, and is unreliable there.

S17, an ordered state, has 63 atoms in the cell that was calculated.
Its relaxation, from the learned potential's structure, with the volume in Å³/atom, the pressure in GPa, the largest force in eV/Å and the energy in meV/atom above the last step's:
9.493 +0.75 0.277 +0.96
9.434 +0.05 0.084 +0.09
9.416 -0.11 0.167 +0.12
9.413 -0.06 0.064 +0.02
9.412 -0.03 0.094 +0.07
9.415 +0.02 0.018 0.00
Relaxed:
P-1; a 3.097, b 7.605, c 25.500, α 85.2, β 87.7, γ 82.5
Mg 2i 0.296 0.629 0.667
Mg 2i 0.255 0.869 0.543
Mg 2i 0.675 0.625 0.209
Mg 2i 0.226 0.410 0.124
Mg 1d 0.500 0.000 0.000
Ga 2i 0.699 0.950 0.657
Ga 2i 0.112 0.691 0.322
Ga 2i 0.805 0.343 0.005
B 2i 0.681 0.217 0.569
B 2i 0.197 0.463 0.428
B 2i 0.110 0.945 0.237
B 2i 0.657 0.766 0.096
B 2i 0.234 0.265 0.236
B 2i 0.806 0.092 0.095
O 2i 0.603 0.190 0.624
O 2i 0.138 0.481 0.373
O 2i 0.272 0.614 0.451
O 2i 0.709 0.077 0.539
O 2i 0.237 0.865 0.625
O 2i 0.197 0.303 0.453
O 2i 0.004 0.934 0.292
O 2i 0.594 0.766 0.042
O 2i 0.708 0.926 0.116
O 2i 0.124 0.798 0.212
O 2i 0.269 0.264 0.291
O 2i 0.926 0.106 0.041
O 2i 0.773 0.238 0.121
O 2i 0.209 0.107 0.215
O 2i 0.649 0.605 0.291
O 2i 0.257 0.437 0.040
O 2i 0.679 0.613 0.128
O 2i 0.221 0.421 0.206
Mg has 6 O at 1.99–2.24 Å; Ga has 5 or 6 O at 1.88–2.27 Å; B has 3 O at 1.32–1.44 Å.
By those neighbours, the Mg polyhedra share corners and edges with one another and form chains; the Ga polyhedra share corners and edges with one another and form chains; the B polyhedra share corners with one another and form isolated groups. All the bonds between cations and anions together form a three-dimensional network.

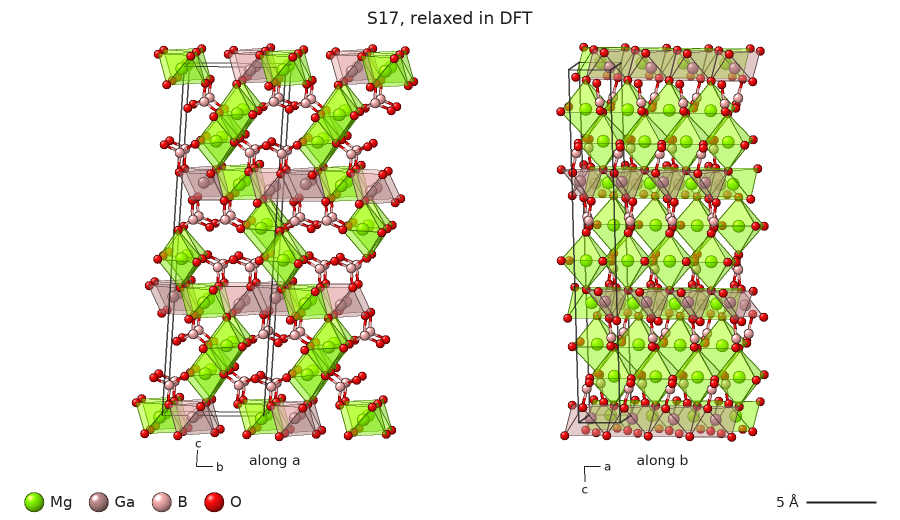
S17, relaxed in DFT, seen along a (left) and along b (right), with its conventional cell outlined. Polyhedra are drawn round Mg and Ga.

Volume 9.41 Å³/atom. Energy +7.1 meV/atom above DFT's lowest, where the learned potential had +7.9 above its own lowest of these.
On the final k-mesh, 8×3×1, the largest force is 0.018 eV/Å.
The gap is 4.43 eV, and direct.
The valence top lies at k = (0.000, 0.000, 0.000) in the calculated cell's axes, and is 95% O p. Its inverse masses along x, y and z are -0.02, 0.41 and -0.19 per electron mass.
The conduction bottom lies at k = (0.000, 0.000, 0.000) in the calculated cell's axes, and is 56% Ga s, 25% O s and 13% O p. Its inverse masses along x, y and z are 2.49, 1.98 and 1.07 per electron mass.
The relaxation and the bands in r²SCAN+rVV10 took 7675 s on 16 CPU cores (Intel(R) Xeon(R) Processor @ 2.80GHz).
In our DFT code, on that code's own k-mesh, r²SCAN without rVV10 gives a gap of 4.49 eV and the hybrid with 32.1% exact exchange 7.54 eV. That share is 1/ε∞, with ε∞ = 3.11 from r²SCAN's linear response for F2-1, since this one's own ε∞ wasn't calculated. Adding the shift gives 7.47 eV.
The density of states per eV and atom, smeared by 0.1 eV, against the energy in eV from the valence top. An orbital's share counts only what lies in the atoms' spheres. Energies with no states are left out. Columns: total, B p, O p, Ga s.
-8.0: 0.15 0.02 0.08 0.00
-7.8: 0.17 0.02 0.09 0.02
-7.6: 0.24 0.02 0.12 0.03
-7.4: 0.08 0.01 0.04 0.01
-7.2: 0.18 0.02 0.09 0.02
-7.0: 0.22 0.02 0.11 0.02
-6.8: 0.12 0.01 0.07 0.01
-6.6: 0.26 0.03 0.15 0.01
-6.4: 0.25 0.03 0.14 0.01
-6.2: 0.29 0.03 0.16 0.01
-6.0: 0.43 0.04 0.24 0.01
-5.8: 0.39 0.04 0.21 0.01
-5.6: 0.34 0.03 0.18 0.01
-5.4: 0.37 0.04 0.21 0.01
-5.2: 0.33 0.03 0.19 0.01
-5.0: 0.42 0.04 0.23 0.01
-4.8: 0.45 0.04 0.25 0.01
-4.6: 0.33 0.03 0.19 0.00
-4.4: 0.36 0.03 0.21 0.01
-4.2: 0.39 0.04 0.23 0.00
-4.0: 0.44 0.04 0.26 0.00
-3.8: 0.45 0.03 0.27 0.01
-3.6: 0.44 0.03 0.27 0.01
-3.4: 0.44 0.02 0.27 0.00
-3.2: 0.45 0.02 0.28 0.00
-3.0: 0.48 0.02 0.31 0.00
-2.8: 0.51 0.01 0.33 0.00
-2.6: 0.51 0.01 0.34 0.00
-2.4: 0.57 0.01 0.39 0.00
-2.2: 0.63 0.01 0.44 0.00
-2.0: 0.67 0.01 0.47 0.00
-1.8: 0.74 0.01 0.53 0.00
-1.6: 0.80 0.01 0.59 0.00
-1.4: 0.89 0.01 0.66 0.00
-1.2: 0.87 0.01 0.66 0.00
-1.0: 0.52 0.01 0.40 0.00
-0.8: 0.18 0.00 0.14 0.00
-0.6: 0.10 0.00 0.08 0.00
-0.4: 0.39 0.00 0.29 0.00
-0.2: 0.35 0.00 0.27 0.00
0.0: 0.11 0.00 0.09 0.00
4.4: 0.01 0.00 0.00 0.00
4.6: 0.01 0.00 0.00 0.00
4.8: 0.01 0.00 0.00 0.01
5.0: 0.03 0.00 0.01 0.02
5.2: 0.05 0.00 0.01 0.03
5.4: 0.04 0.00 0.01 0.02
5.6: 0.04 0.00 0.01 0.02
5.8: 0.05 0.01 0.01 0.02
6.0: 0.16 0.03 0.03 0.08
6.2: 0.23 0.04 0.05 0.12
6.4: 0.16 0.02 0.03 0.09
6.6: 0.07 0.01 0.02 0.06
6.8: 0.17 0.03 0.04 0.10
7.0: 0.27 0.04 0.06 0.14
7.2: 0.26 0.04 0.06 0.15
7.4: 0.18 0.02 0.04 0.08
7.6: 0.17 0.03 0.03 0.04
7.8: 0.19 0.04 0.03 0.03
8.0: 0.33 0.06 0.07 0.06
8.2: 0.41 0.07 0.10 0.12
8.4: 0.21 0.03 0.05 0.07
8.6: 0.09 0.01 0.01 0.02
8.8: 0.11 0.01 0.01 0.03
9.0: 0.13 0.01 0.01 0.61
9.2: 0.50 0.01 0.02 14.13
9.4: 0.62 0.01 0.03 17.74
9.6: 0.34 0.02 0.03 6.13
9.8: 0.21 0.03 0.03 0.20
10.0: 0.24 0.02 0.04 0.04
10.2: 0.24 0.03 0.03 0.02
10.4: 0.20 0.03 0.03 0.01
10.6: 0.22 0.03 0.03 0.01
10.8: 0.20 0.02 0.03 0.00
11.0: 0.23 0.01 0.03 0.00
11.2: 0.26 0.01 0.04 0.00
11.4: 0.24 0.01 0.04 0.00
11.6: 0.30 0.01 0.05 0.00
11.8: 0.26 0.01 0.04 0.00
12.0: 0.31 0.01 0.05 0.00
12.2: 0.39 0.02 0.06 0.00
12.4: 0.40 0.02 0.06 0.00
12.6: 0.42 0.02 0.06 0.00
12.8: 0.40 0.02 0.06 0.00
13.0: 0.41 0.02 0.07 0.00

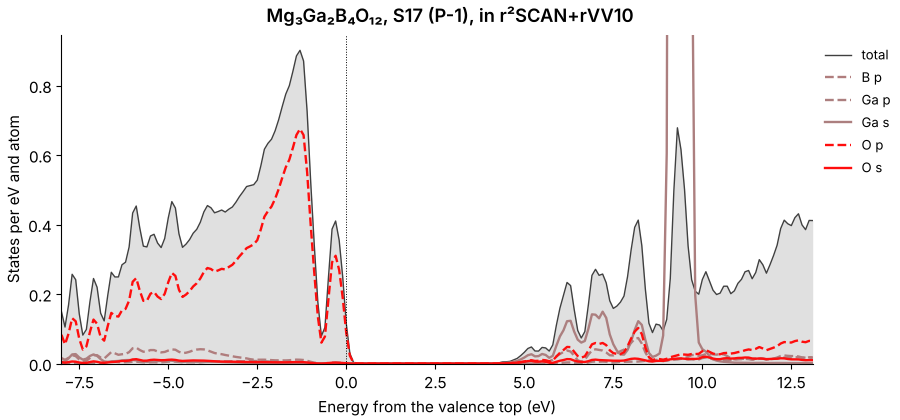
Density of states of S17, smeared by 0.1 eV. The gap on the k-mesh is 4.43 eV. The valence top has most weight on O p, and the conduction bottom on Ga s. No bands along a path were calculated for this cell of 63 atoms. The projection on Ga s passes the total in places, and is unreliable there.

S22, an ordered state, has 21 atoms in the cell that was calculated.
Its relaxation, from the learned potential's structure, with the volume in Å³/atom, the pressure in GPa, the largest force in eV/Å and the energy in meV/atom above the last step's:
9.289 +0.90 0.286 +0.50
9.297 -0.02 0.018 0.00
Relaxed:
P-1; a 3.068, b 7.583, c 8.551, α 83.6, β 89.2, γ 80.9
Mg 1d 0.500 0.000 0.000
Mg 2i 0.733 0.603 0.628
Ga 2i 0.182 0.659 0.987
B 2i 0.687 0.756 0.289
B 2i 0.160 0.919 0.714
O 2i 0.618 0.760 0.125
O 2i 0.726 0.568 0.879
O 2i 0.175 0.778 0.636
O 2i 0.712 0.600 0.383
O 2i 0.939 0.100 0.122
O 2i 0.261 0.085 0.654
Mg has 6 O at 1.99–2.22 Å; Ga has 6 O at 1.94–2.17 Å; B has 3 O at 1.32–1.43 Å.
By those neighbours, the Mg polyhedra share edges with one another and form chains; the Ga polyhedra share edges with one another and form chains; the B polyhedra share corners with one another and form isolated groups. All the bonds between cations and anions together form a three-dimensional network.

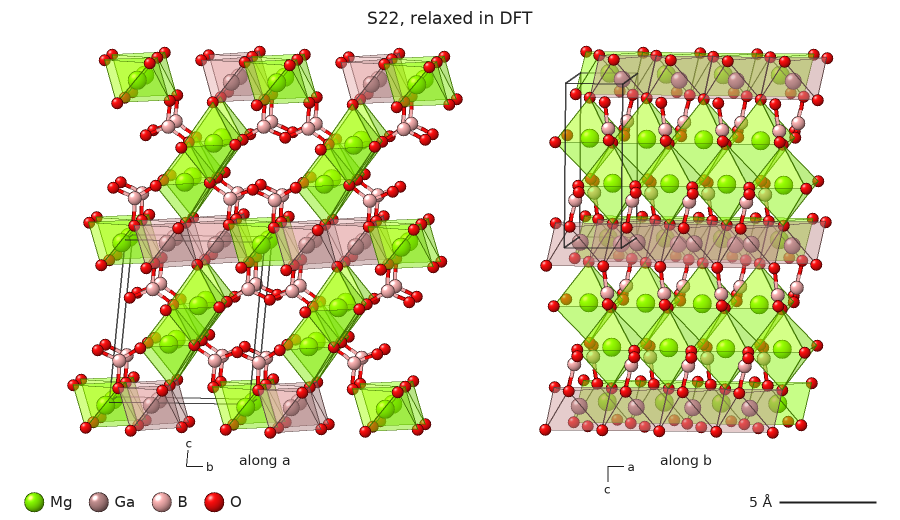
S22, relaxed in DFT, seen along a (left) and along b (right), with its conventional cell outlined. Polyhedra are drawn round Mg and Ga.

Volume 9.30 Å³/atom. Energy +7.0 meV/atom above DFT's lowest, where the learned potential had +9.8 above its own lowest of these.
On the final k-mesh, 8×3×3, the largest force is 0.018 eV/Å.
The gap is 4.55 eV, and the smallest direct one 4.69 eV.
The valence top lies at Y, and is 96% O p. Its inverse masses along x, y and z are 0.03, 0.47 and 0.68 per electron mass.
The conduction bottom lies at Γ, and is 56% Ga s, 25% O s and 12% O p. Its inverse masses along x, y and z are 2.55, 2.05 and 1.31 per electron mass.
The relaxation and the bands in r²SCAN+rVV10 took 734 s on 16 CPU cores (AMD EPYC).
In our DFT code, on that code's own k-mesh, r²SCAN without rVV10 gives a gap of 4.62 eV and the hybrid with 32.1% exact exchange 7.68 eV. That share is 1/ε∞, with ε∞ = 3.11 from r²SCAN's linear response for F2-1, since this one's own ε∞ wasn't calculated. Adding the shift gives 7.61 eV.
The bands nearest the valence top, in eV from it:
Γ: -1.18 -1.16 -1.14 -1.13 -0.76 -0.67 -0.25 -0.10 4.59 6.53 7.09 7.73 7.85 8.00 8.39 8.46
X: -1.76 -1.57 -1.23 -1.22 -1.06 -0.80 -0.33 -0.20 5.88 6.05 7.17 7.84 8.24 8.24 9.33 9.72
Y: -1.23 -1.17 -1.14 -0.98 -0.86 -0.75 -0.49 0.04 4.90 6.37 6.74 7.81 7.92 8.13 8.43 8.62
Z: -1.29 -1.16 -1.02 -0.86 -0.85 -0.71 -0.25 -0.12 5.41 5.94 7.51 7.57 7.76 8.00 8.18 8.61
R_2: -1.62 -1.46 -1.36 -1.09 -1.05 -0.93 -0.48 -0.16 5.73 6.00 7.10 7.67 8.35 8.47 9.77 9.95
T_2: -1.21 -1.12 -1.04 -1.00 -0.83 -0.71 -0.26 -0.17 5.48 6.02 7.33 7.48 7.87 7.98 8.22 8.43
U_2: -1.55 -1.47 -1.41 -1.10 -1.00 -0.95 -0.31 -0.26 5.72 6.00 7.10 7.51 8.35 8.52 9.65 9.80
V_2: -1.52 -1.51 -1.33 -1.26 -1.12 -0.90 -0.32 -0.17 5.89 6.05 7.10 7.88 8.25 8.35 9.36 9.72
0.5 of the way from Γ to X: -1.44 -1.30 -1.26 -1.10 -1.04 -0.79 -0.27 -0.15 6.23 6.94 7.10 7.47 8.13 8.59 9.34 9.62
0.5 of the way from Y to Γ: -1.23 -1.19 -1.14 -1.02 -0.77 -0.72 -0.37 -0.04 4.73 6.47 6.87 7.82 7.89 8.03 8.42 8.53
0.5 of the way from Γ to Z: -1.23 -1.19 -1.07 -1.02 -0.74 -0.70 -0.26 -0.11 4.90 6.34 7.28 7.62 7.81 8.06 8.23 8.60
0.5 of the way from R_2 to Γ: -1.53 -1.34 -1.23 -1.07 -1.01 -0.91 -0.32 -0.11 6.17 7.03 7.16 7.33 8.15 8.48 9.23 9.76
0.5 of the way from Γ to T_2: -1.23 -1.14 -1.09 -1.03 -0.79 -0.69 -0.27 -0.12 4.98 6.32 7.10 7.76 7.86 8.01 8.28 8.54
0.5 of the way from U_2 to Γ: -1.43 -1.33 -1.19 -1.15 -1.01 -0.82 -0.25 -0.19 6.16 6.93 7.23 7.33 8.10 8.51 9.29 9.64
0.5 of the way from Γ to V_2: -1.49 -1.35 -1.21 -1.13 -0.98 -0.83 -0.35 -0.08 6.25 6.96 7.03 7.51 8.15 8.55 9.16 9.83
The density of states per eV and atom, smeared by 0.1 eV, against the energy in eV from the valence top. An orbital's share counts only what lies in the atoms' spheres. Energies with no states are left out. Columns: total, B p, O p, Ga s.
-8.0: 0.09 0.01 0.05 0.00
-7.8: 0.12 0.01 0.06 0.01
-7.6: 0.14 0.01 0.07 0.01
-7.4: 0.15 0.01 0.07 0.02
-7.2: 0.07 0.01 0.03 0.01
-7.0: 0.25 0.04 0.13 0.02
-6.8: 0.22 0.03 0.12 0.02
-6.6: 0.13 0.01 0.07 0.00
-6.4: 0.16 0.02 0.08 0.00
-6.2: 0.38 0.03 0.20 0.01
-6.0: 0.46 0.05 0.25 0.02
-5.8: 0.45 0.04 0.24 0.01
-5.6: 0.33 0.03 0.17 0.01
-5.4: 0.34 0.03 0.19 0.01
-5.2: 0.45 0.04 0.25 0.01
-5.0: 0.39 0.03 0.22 0.01
-4.8: 0.46 0.04 0.26 0.01
-4.6: 0.35 0.03 0.20 0.00
-4.4: 0.42 0.04 0.24 0.01
-4.2: 0.40 0.04 0.24 0.00
-4.0: 0.33 0.03 0.20 0.00
-3.8: 0.43 0.03 0.26 0.00
-3.6: 0.49 0.03 0.30 0.01
-3.4: 0.41 0.02 0.25 0.01
-3.2: 0.42 0.02 0.27 0.00
-3.0: 0.46 0.02 0.30 0.00
-2.8: 0.50 0.02 0.33 0.00
-2.6: 0.47 0.01 0.31 0.00
-2.4: 0.53 0.01 0.36 0.00
-2.2: 0.58 0.01 0.40 0.00
-2.0: 0.60 0.01 0.42 0.00
-1.8: 0.67 0.01 0.48 0.00
-1.6: 0.74 0.01 0.54 0.00
-1.4: 0.81 0.01 0.59 0.00
-1.2: 0.86 0.01 0.64 0.00
-1.0: 0.78 0.01 0.59 0.00
-0.8: 0.43 0.00 0.33 0.00
-0.6: 0.08 0.00 0.06 0.00
-0.4: 0.30 0.00 0.22 0.00
-0.2: 0.46 0.00 0.35 0.00
0.0: 0.17 0.00 0.13 0.00
0.2: 0.01 0.00 0.00 0.00
4.6: 0.01 0.00 0.00 0.00
4.8: 0.01 0.00 0.00 0.01
5.0: 0.01 0.00 0.00 0.01
5.2: 0.05 0.00 0.01 0.03
5.4: 0.05 0.00 0.01 0.03
5.6: 0.04 0.00 0.01 0.02
5.8: 0.08 0.01 0.01 0.03
6.0: 0.15 0.04 0.02 0.06
6.2: 0.20 0.03 0.04 0.11
6.4: 0.15 0.02 0.03 0.10
6.6: 0.07 0.01 0.02 0.05
6.8: 0.11 0.01 0.02 0.08
7.0: 0.19 0.04 0.04 0.09
7.2: 0.22 0.04 0.05 0.12
7.4: 0.18 0.02 0.04 0.09
7.6: 0.25 0.05 0.06 0.12
7.8: 0.24 0.05 0.05 0.10
8.0: 0.21 0.05 0.04 0.03
8.2: 0.32 0.05 0.08 0.08
8.4: 0.30 0.05 0.08 0.10
8.6: 0.21 0.03 0.05 0.07
8.8: 0.08 0.01 0.01 0.02
9.0: 0.18 0.01 0.02 0.03
9.2: 0.15 0.01 0.02 0.07
9.4: 0.19 0.01 0.02 1.22
9.6: 0.63 0.01 0.02 19.77
9.8: 0.46 0.02 0.02 11.40
10.0: 0.26 0.03 0.02 2.79
10.2: 0.29 0.03 0.03 1.37
10.4: 0.21 0.02 0.03 0.46
10.6: 0.20 0.02 0.02 0.63
10.8: 0.18 0.02 0.02 0.12
11.0: 0.14 0.01 0.02 0.08
11.2: 0.27 0.01 0.04 0.12
11.4: 0.27 0.01 0.04 0.07
11.6: 0.24 0.01 0.04 0.16
11.8: 0.31 0.01 0.05 0.04
12.0: 0.30 0.01 0.04 0.02
12.2: 0.28 0.01 0.04 0.04
12.4: 0.43 0.02 0.07 0.03
12.6: 0.41 0.02 0.07 0.00
12.8: 0.42 0.02 0.07 0.01
13.0: 0.38 0.02 0.06 0.00
13.2: 0.41 0.02 0.07 0.01
13.4: 0.44 0.02 0.07 0.01
13.6: 0.32 0.01 0.05 0.00
13.8: 0.26 0.01 0.04 0.00

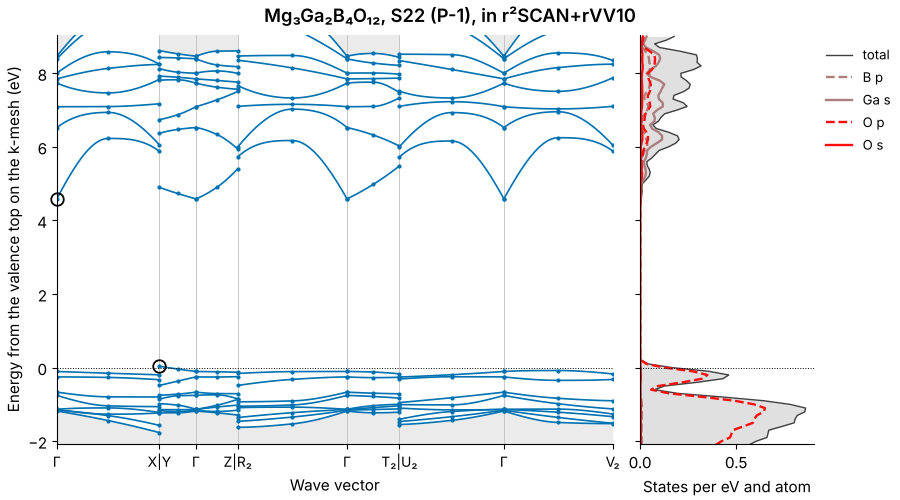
Bands and density of states of S22, in its cell of 21 atoms. The gap is 4.55 eV and indirect. The valence top lies at Y with most weight on O p, and the conduction bottom at Γ with most on Ga s. Dots are calculated levels and lines join them in order of energy; only 16 bands round the valence top were kept, and any others lie in the grey areas. Rings mark the band edges.

S25, an ordered state, has 21 atoms in the cell that was calculated.
Its relaxation, from the learned potential's structure, with the volume in Å³/atom, the pressure in GPa, the largest force in eV/Å and the energy in meV/atom above the last step's:
9.276 +0.93 0.281 +0.47
9.265 0.00 0.115 +0.51
9.304 -0.97 0.287 +0.91
9.286 -0.08 0.034 0.00
Relaxed:
P-1; a 3.058, b 7.596, c 8.859, α 73.7, β 89.0, γ 81.0
Mg 2i 0.758 0.923 0.871
Mg 1h 0.500 0.500 0.500
Ga 2i 0.184 0.153 0.513
B 2i 0.831 0.698 0.209
B 2i 0.679 0.371 0.215
O 2i 0.925 0.658 0.372
O 2i 0.736 0.015 0.622
O 2i 0.317 0.752 0.864
O 2i 0.795 0.874 0.116
O 2i 0.605 0.317 0.381
O 2i 0.229 0.449 0.847
Mg has 6 O at 1.95–2.24 Å; Ga has 6 O at 1.93–2.15 Å; B has 3 O at 1.32–1.43 Å.
By those neighbours, the Mg polyhedra share edges with one another and form chains; the Ga polyhedra share edges with one another and form chains; the B polyhedra share corners with one another and form isolated groups. All the bonds between cations and anions together form a three-dimensional network.

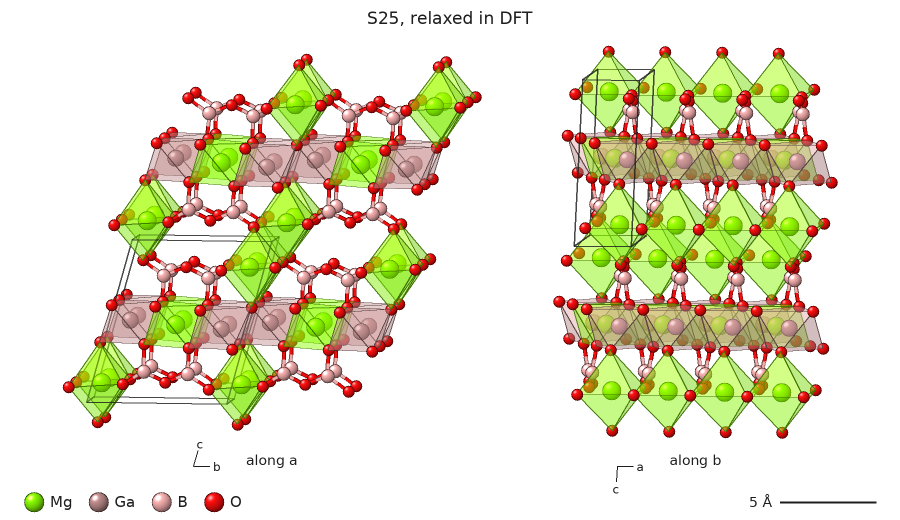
S25, relaxed in DFT, seen along a (left) and along b (right), with its conventional cell outlined. Polyhedra are drawn round Mg and Ga.

Volume 9.29 Å³/atom. Energy +7.3 meV/atom above DFT's lowest, where the learned potential had +10.4 above its own lowest of these.
On the final k-mesh, 8×3×3, the largest force is 0.033 eV/Å.
The gap is 4.55 eV, and the smallest direct one 4.56 eV.
The valence top lies at k = (0.125, 0.000, 0.000) in the calculated cell's axes, and is 96% O p. Its inverse masses along x, y and z are 0.09, 0.39 and 0.61 per electron mass.
The conduction bottom lies at Γ, and is 57% Ga s, 25% O s and 12% O p. Its inverse masses along x, y and z are 2.58, 2.05 and 1.33 per electron mass.
The relaxation and the bands in r²SCAN+rVV10 took 797 s on 16 CPU cores (Intel(R) Xeon(R) Processor).
In our DFT code, on that code's own k-mesh, r²SCAN without rVV10 gives a gap of 4.62 eV and the hybrid with 32.1% exact exchange 7.69 eV. That share is 1/ε∞, with ε∞ = 3.11 from r²SCAN's linear response for F2-1, since this one's own ε∞ wasn't calculated. Adding the shift gives 7.62 eV.
The bands nearest the valence top, in eV from it:
Γ: -1.28 -1.22 -1.17 -0.98 -0.80 -0.67 -0.19 -0.01 4.55 6.41 7.09 7.58 7.80 8.00 8.10 8.34
X: -1.75 -1.63 -1.25 -1.23 -1.12 -0.93 -0.23 -0.22 6.09 6.24 6.83 7.47 8.19 8.30 9.33 9.88
Y: -1.24 -1.22 -1.10 -1.05 -0.84 -0.71 -0.38 -0.17 4.86 6.29 6.70 7.79 7.95 8.03 8.19 8.25
Z: -1.33 -1.15 -1.00 -0.93 -0.84 -0.72 -0.23 -0.14 5.37 5.93 7.34 7.52 7.71 7.91 8.12 8.26
R_2: -1.63 -1.57 -1.44 -1.21 -1.16 -1.08 -0.37 -0.15 5.82 6.15 6.93 7.35 8.29 8.46 9.63 9.81
T_2: -1.15 -1.14 -1.12 -1.05 -0.77 -0.71 -0.25 -0.20 5.40 6.02 7.28 7.39 7.72 7.81 8.09 8.42
U_2: -1.49 -1.44 -1.33 -1.14 -1.06 -1.05 -0.31 -0.15 5.92 6.08 6.88 7.32 8.31 8.40 9.77 9.88
V_2: -1.55 -1.54 -1.50 -1.25 -1.19 -0.86 -0.25 -0.21 6.02 6.25 6.84 7.49 8.24 8.32 9.30 9.65
0.5 of the way from Γ to X: -1.45 -1.38 -1.26 -1.16 -1.11 -0.95 -0.26 -0.03 6.22 7.03 7.16 7.28 8.08 8.47 9.31 9.49
0.5 of the way from Y to Γ: -1.24 -1.22 -1.15 -1.00 -0.79 -0.71 -0.29 -0.08 4.70 6.37 6.85 7.76 7.85 8.01 8.10 8.32
0.5 of the way from Γ to Z: -1.26 -1.24 -1.08 -1.00 -0.76 -0.73 -0.22 -0.07 4.87 6.27 7.21 7.56 7.75 7.96 8.08 8.30
0.5 of the way from R_2 to Γ: -1.50 -1.42 -1.26 -1.19 -1.00 -0.87 -0.30 -0.09 6.18 7.03 7.13 7.32 8.04 8.40 9.07 9.82
0.5 of the way from Γ to T_2: -1.22 -1.19 -1.13 -1.02 -0.78 -0.69 -0.22 -0.10 4.91 6.29 7.08 7.60 7.76 7.91 8.09 8.41
0.5 of the way from U_2 to Γ: -1.49 -1.42 -1.27 -1.13 -0.99 -0.93 -0.28 -0.06 6.16 6.98 7.21 7.31 8.03 8.43 9.23 9.62
0.5 of the way from Γ to V_2: -1.61 -1.45 -1.27 -1.12 -1.01 -0.97 -0.25 -0.04 6.24 6.96 7.18 7.35 8.09 8.42 9.14 9.63
The density of states per eV and atom, smeared by 0.1 eV, against the energy in eV from the valence top. An orbital's share counts only what lies in the atoms' spheres. Energies with no states are left out. Columns: total, B p, O p, Ga s.
-8.0: 0.09 0.01 0.05 0.00
-7.8: 0.14 0.01 0.07 0.01
-7.6: 0.18 0.01 0.09 0.02
-7.4: 0.10 0.01 0.05 0.01
-7.2: 0.06 0.01 0.03 0.01
-7.0: 0.30 0.05 0.16 0.03
-6.8: 0.13 0.02 0.07 0.01
-6.6: 0.15 0.01 0.08 0.00
-6.4: 0.28 0.03 0.15 0.01
-6.2: 0.32 0.03 0.17 0.01
-6.0: 0.40 0.04 0.22 0.01
-5.8: 0.43 0.04 0.23 0.01
-5.6: 0.41 0.04 0.22 0.01
-5.4: 0.43 0.04 0.24 0.01
-5.2: 0.45 0.04 0.25 0.01
-5.0: 0.33 0.03 0.19 0.01
-4.8: 0.38 0.04 0.21 0.00
-4.6: 0.36 0.03 0.21 0.00
-4.4: 0.41 0.04 0.24 0.00
-4.2: 0.43 0.04 0.25 0.00
-4.0: 0.34 0.03 0.20 0.00
-3.8: 0.42 0.03 0.25 0.00
-3.6: 0.48 0.03 0.29 0.01
-3.4: 0.44 0.02 0.28 0.00
-3.2: 0.44 0.02 0.28 0.00
-3.0: 0.49 0.02 0.32 0.00
-2.8: 0.46 0.02 0.30 0.00
-2.6: 0.46 0.01 0.31 0.00
-2.4: 0.52 0.01 0.36 0.00
-2.2: 0.59 0.01 0.40 0.00
-2.0: 0.62 0.01 0.44 0.00
-1.8: 0.65 0.01 0.47 0.00
-1.6: 0.77 0.01 0.56 0.00
-1.4: 0.86 0.01 0.64 0.00
-1.2: 0.84 0.01 0.63 0.00
-1.0: 0.72 0.01 0.55 0.00
-0.8: 0.33 0.00 0.25 0.00
-0.6: 0.05 0.00 0.04 0.00
-0.4: 0.22 0.00 0.16 0.00
-0.2: 0.55 0.01 0.42 0.00
0.0: 0.17 0.00 0.13 0.00
4.6: 0.01 0.00 0.00 0.00
4.8: 0.01 0.00 0.00 0.01
5.0: 0.02 0.00 0.00 0.01
5.2: 0.05 0.00 0.01 0.03
5.4: 0.04 0.00 0.01 0.03
5.6: 0.03 0.00 0.01 0.02
5.8: 0.04 0.01 0.01 0.02
6.0: 0.09 0.02 0.01 0.03
6.2: 0.24 0.04 0.05 0.12
6.4: 0.19 0.03 0.04 0.10
6.6: 0.11 0.02 0.03 0.07
6.8: 0.16 0.02 0.04 0.13
7.0: 0.21 0.04 0.05 0.12
7.2: 0.18 0.03 0.04 0.08
7.4: 0.26 0.04 0.07 0.17
7.6: 0.22 0.04 0.04 0.08
7.8: 0.20 0.05 0.03 0.02
8.0: 0.28 0.05 0.06 0.04
8.2: 0.30 0.05 0.08 0.08
8.4: 0.31 0.05 0.08 0.11
8.6: 0.13 0.02 0.03 0.04
8.8: 0.11 0.01 0.01 0.02
9.0: 0.08 0.01 0.01 0.01
9.2: 0.12 0.01 0.01 0.08
9.4: 0.24 0.02 0.02 2.09
9.6: 0.72 0.01 0.02 23.87
9.8: 0.36 0.02 0.02 8.43
10.0: 0.28 0.03 0.03 1.47
10.2: 0.26 0.02 0.03 0.72
10.4: 0.25 0.03 0.03 0.51
10.6: 0.21 0.02 0.03 0.27
10.8: 0.19 0.02 0.02 0.39
11.0: 0.19 0.01 0.03 0.33
11.2: 0.27 0.01 0.04 0.04
11.4: 0.31 0.02 0.05 0.10
11.6: 0.23 0.01 0.03 0.10
11.8: 0.24 0.01 0.04 0.12
12.0: 0.25 0.01 0.04 0.11
12.2: 0.34 0.02 0.05 0.02
12.4: 0.46 0.02 0.07 0.02
12.6: 0.44 0.02 0.07 0.01
12.8: 0.42 0.02 0.07 0.01
13.0: 0.40 0.02 0.07 0.01
13.2: 0.42 0.02 0.07 0.01
13.4: 0.41 0.02 0.07 0.00
13.6: 0.24 0.01 0.04 0.00
13.8: 0.18 0.01 0.03 0.00

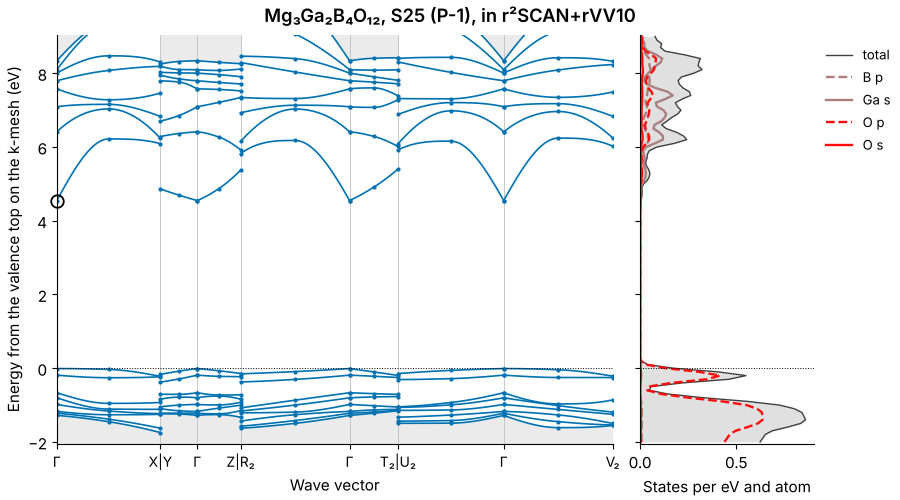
Bands and density of states of S25, in its cell of 21 atoms. The gap is 4.55 eV and indirect. The valence top lies at k = (0.12, 0.00, 0.00) in the calculated cell's axes with most weight on O p, and the conduction bottom at Γ with most on Ga s. Dots are calculated levels and lines join them in order of energy; only 16 bands round the valence top were kept, and any others lie in the grey areas. A ring marks the conduction bottom.

S257, an ordered state, has 21 atoms in the cell that was calculated.
Relaxed:
P-1; a 4.820, b 6.476, c 7.609, α 70.6, β 82.6, γ 85.9
Mg 1d 0.500 0.000 0.000
Mg 2i 0.062 0.198 0.312
Ga 2i 0.519 0.574 0.244
B 2i 0.977 0.312 0.942
B 2i 0.456 0.141 0.542
O 2i 0.137 0.166 0.063
O 2i 0.104 0.490 0.799
O 2i 0.654 0.664 0.592
O 2i 0.525 0.843 0.281
O 2i 0.691 0.298 0.956
O 2i 0.277 0.955 0.535
Mg has 5 or 6 O at 1.96–2.21 Å; Ga has 4 O at 1.81–1.87 Å; B has 3 or 4 O at 1.35–1.54 Å.
By those neighbours, the Mg polyhedra share corners and edges with one another and form chains; no two Ga share an anion; the B polyhedra share edges with one another and form isolated groups. All the bonds between cations and anions together form a three-dimensional network.
Volume 10.57 Å³/atom. Energy +51.6 meV/atom above DFT's lowest, where the learned potential had +31.1 above its own lowest of these.
On the final k-mesh, 5×4×3, the largest force is 0.021 eV/Å.
The gap is 4.88 eV, and the smallest direct one 4.96 eV.
The valence top lies at Z, and is 97% O p. Its inverse masses along x, y and z are 0.10, 0.33 and 0.08 per electron mass.
The conduction bottom lies at Γ, and is 42% Ga s, 34% O s, 14% O p, 6% Mg s and 3% B s. Its inverse masses along x, y and z are 1.92, 2.05 and 1.83 per electron mass.
The relaxation and the bands in r²SCAN+rVV10 took 843 s on 16 CPU cores (Intel(R) Xeon(R) Processor).
In our DFT code, on that code's own k-mesh, r²SCAN without rVV10 gives a gap of 5.01 eV and the hybrid with 32.1% exact exchange 8.00 eV. That share is 1/ε∞, with ε∞ = 3.11 from r²SCAN's linear response for F2-1, since this one's own ε∞ wasn't calculated. Adding the shift gives 7.87 eV.

S58, an ordered state, has 63 atoms in the cell that was calculated.
Its relaxation, from the learned potential's structure, with the volume in Å³/atom, the pressure in GPa, the largest force in eV/Å and the energy in meV/atom above the last step's:
8.891 +0.99 0.217 +0.48
8.917 +0.02 0.029 0.00
Relaxed:
P3; a 4.682, b 4.682, c 29.596, α 90.0, β 90.0, γ 120.0
Mg 1a 0.000 0.000 0.841
Mg 1c 0.667 0.333 0.820
Mg 1c 0.667 0.333 0.919
Mg 1a 0.000 0.000 0.501
Mg 1c 0.667 0.333 0.480
Mg 1c 0.667 0.333 0.580
Mg 1c 0.667 0.333 0.150
Mg 1c 0.667 0.333 0.249
Mg 1a 0.000 0.000 0.170
Ga 1b 0.333 0.667 0.992
Ga 1a 0.000 0.000 0.742
Ga 1a 0.000 0.000 0.651
Ga 1a 0.000 0.000 0.399
Ga 1b 0.333 0.667 0.321
Ga 1a 0.000 0.000 0.069
B 1b 0.333 0.667 0.783
B 1a 0.000 0.000 0.957
B 1c 0.667 0.333 0.700
B 1b 0.333 0.667 0.871
B 1b 0.333 0.667 0.621
B 1b 0.333 0.667 0.443
B 1c 0.667 0.333 0.364
B 1b 0.333 0.667 0.530
B 1b 0.333 0.667 0.113
B 1b 0.333 0.667 0.201
B 1a 0.000 0.000 0.286
B 1c 0.667 0.333 0.035
O 3d 0.607 0.978 0.869
O 3d 0.056 0.355 0.786
O 3d 0.013 0.300 0.956
O 3d 0.719 0.068 0.701
O 3d 0.607 0.978 0.528
O 3d 0.057 0.353 0.445
O 3d 0.044 0.371 0.618
O 3d 0.660 0.035 0.365
O 3d 0.022 0.630 0.198
O 3d 0.057 0.353 0.115
O 3d 0.013 0.300 0.286
O 3d 0.660 0.035 0.035
Mg has 6 O at 1.97–2.25 Å; Ga has 6 O at 1.91–2.10 Å; B has 3 O at 1.37–1.39 Å.
By those neighbours, the Mg polyhedra share corners, edges and faces with one another and form sheets; the Ga polyhedra share corners and faces with one another and form isolated groups and sheets; no two B share an anion. All the bonds between cations and anions together form a three-dimensional network.

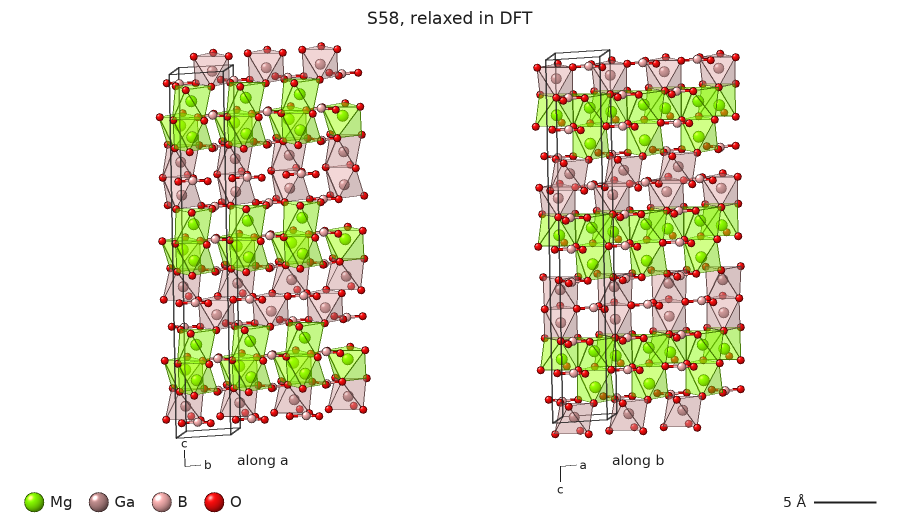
S58, relaxed in DFT, seen along a (left) and along b (right), with its conventional cell outlined. Polyhedra are drawn round Mg and Ga.

Volume 8.92 Å³/atom. Energy +14.2 meV/atom above DFT's lowest, where the learned potential had +15.3 above its own lowest of these.
On the final k-mesh, 6×6×1, the largest force is 0.028 eV/Å.
The gap is 4.25 eV, and the smallest direct one 4.67 eV.
The valence top lies at k = (0.500, 0.000, 0.000) in the calculated cell's axes, and is 96% O p. Its inverse masses along x, y and z are 0.56, 0.41 and 0.00 per electron mass.
The conduction bottom lies at k = (0.000, 0.000, 0.000) in the calculated cell's axes, and is 62% Ga s, 18% O s, 8% B p and 6% O p. Its inverse masses along x, y and z are 2.11, 2.11 and 0.17 per electron mass.
The relaxation and the bands in r²SCAN+rVV10 took 2730 s on 16 CPU cores (Intel(R) Xeon(R) Processor).
In our DFT code, on that code's own k-mesh, r²SCAN without rVV10 gives a gap of 4.29 eV and the hybrid with 32.1% exact exchange 7.48 eV. That share is 1/ε∞, with ε∞ = 3.11 from r²SCAN's linear response for F2-1, since this one's own ε∞ wasn't calculated. Adding the shift gives 7.44 eV.
The density of states per eV and atom, smeared by 0.1 eV, against the energy in eV from the valence top. An orbital's share counts only what lies in the atoms' spheres. Energies with no states are left out. Columns: total, B p, O p, Ga s.
-8.0: 0.18 0.01 0.09 0.02
-7.8: 0.14 0.01 0.07 0.01
-7.6: 0.21 0.01 0.10 0.02
-7.4: 0.23 0.01 0.11 0.02
-7.2: 0.27 0.01 0.14 0.01
-7.0: 0.32 0.01 0.16 0.01
-6.8: 0.40 0.02 0.21 0.01
-6.6: 0.44 0.03 0.23 0.01
-6.4: 0.41 0.04 0.22 0.00
-6.2: 0.39 0.04 0.21 0.00
-6.0: 0.54 0.06 0.30 0.01
-5.8: 0.56 0.07 0.32 0.00
-5.6: 0.53 0.06 0.30 0.00
-5.4: 0.39 0.05 0.22 0.00
-5.2: 0.46 0.06 0.27 0.00
-5.0: 0.34 0.05 0.20 0.00
-4.8: 0.29 0.04 0.17 0.00
-4.6: 0.33 0.04 0.20 0.00
-4.4: 0.29 0.03 0.17 0.00
-4.2: 0.26 0.02 0.16 0.00
-4.0: 0.39 0.02 0.23 0.00
-3.8: 0.35 0.02 0.22 0.00
-3.6: 0.37 0.02 0.23 0.00
-3.4: 0.52 0.02 0.33 0.01
-3.2: 0.51 0.02 0.34 0.00
-3.0: 0.48 0.02 0.32 0.00
-2.8: 0.47 0.02 0.32 0.00
-2.6: 0.54 0.02 0.37 0.00
-2.4: 0.60 0.02 0.42 0.00
-2.2: 0.70 0.01 0.50 0.00
-2.0: 0.77 0.01 0.55 0.00
-1.8: 0.79 0.01 0.59 0.00
-1.6: 0.71 0.01 0.53 0.00
-1.4: 0.59 0.01 0.45 0.00
-1.2: 0.55 0.00 0.42 0.00
-1.0: 0.62 0.00 0.47 0.00
-0.8: 0.37 0.00 0.28 0.00
-0.6: 0.26 0.00 0.20 0.00
-0.4: 0.16 0.00 0.12 0.00
-0.2: 0.07 0.00 0.05 0.00
0.0: 0.06 0.00 0.04 0.00
4.6: 0.01 0.00 0.00 0.01
4.8: 0.03 0.00 0.00 0.02
5.0: 0.01 0.00 0.00 0.01
5.2: 0.01 0.00 0.00 0.01
5.4: 0.07 0.01 0.01 0.04
5.6: 0.09 0.01 0.01 0.04
5.8: 0.10 0.02 0.02 0.04
6.0: 0.21 0.04 0.04 0.10
6.2: 0.21 0.04 0.04 0.10
6.4: 0.25 0.04 0.05 0.13
6.6: 0.15 0.03 0.03 0.07
6.8: 0.13 0.02 0.03 0.06
7.0: 0.16 0.03 0.03 0.08
7.2: 0.18 0.04 0.03 0.03
7.4: 0.23 0.06 0.04 0.02
7.6: 0.21 0.05 0.04 0.03
7.8: 0.16 0.04 0.03 0.02
8.0: 0.15 0.03 0.03 0.03
8.2: 0.22 0.03 0.04 0.05
8.4: 0.19 0.03 0.04 0.05
8.6: 0.21 0.03 0.04 0.05
8.8: 0.17 0.03 0.04 0.05
9.0: 0.15 0.01 0.03 0.06
9.2: 0.18 0.01 0.03 0.08
9.4: 0.16 0.01 0.03 0.15
9.6: 0.18 0.01 0.03 1.35
9.8: 0.28 0.01 0.04 3.59
10.0: 0.34 0.01 0.04 3.95
10.2: 0.38 0.01 0.05 3.86
10.4: 0.36 0.01 0.04 3.68
10.6: 0.24 0.01 0.03 1.50
10.8: 0.29 0.01 0.04 0.82
11.0: 0.29 0.01 0.03 0.89
11.2: 0.35 0.02 0.04 0.70
11.4: 0.38 0.02 0.05 1.26
11.6: 0.36 0.02 0.05 1.14
11.8: 0.35 0.02 0.05 0.88
12.0: 0.37 0.02 0.05 0.75
12.2: 0.30 0.01 0.04 0.63
12.4: 0.33 0.01 0.05 0.55
12.6: 0.28 0.01 0.04 0.39
12.8: 0.31 0.01 0.05 0.33
13.0: 0.29 0.01 0.04 0.21
13.2: 0.29 0.01 0.04 0.14
13.4: 0.37 0.01 0.06 0.13
13.6: 0.35 0.01 0.06 0.12

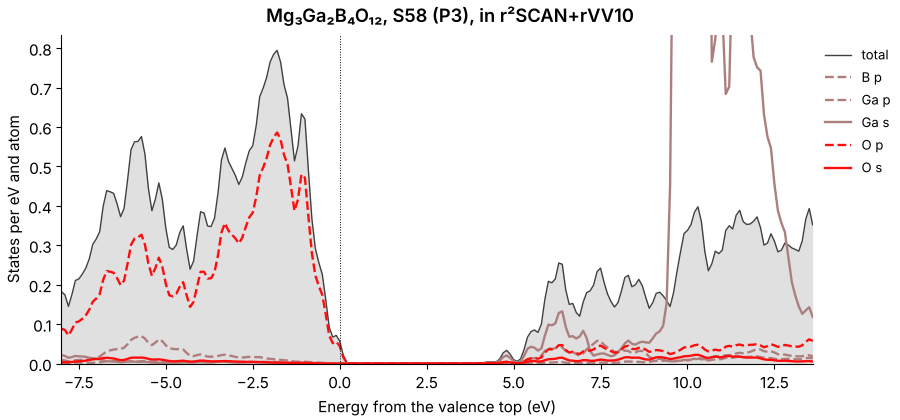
Density of states of S58, smeared by 0.1 eV. The gap on the k-mesh is 4.25 eV. The valence top has most weight on O p, and the conduction bottom on Ga s. No bands along a path were calculated for this cell of 63 atoms. The projection on Ga s passes the total in places, and is unreliable there.

S78, an ordered state, has 21 atoms in the cell that was calculated.
Relaxed:
C2; a 6.312, b 6.646, c 10.002, α 90.0, β 107.5, γ 90.0
Mg 4c 0.166 0.938 0.814
Mg 2b 0.500 0.030 0.500
Ga 4c 0.674 0.959 0.831
B 2a 0.500 0.213 0.000
B 4c 0.646 0.707 0.351
B 2b 0.500 0.444 0.500
O 4c 0.195 0.833 0.002
O 4c 0.442 0.099 0.867
O 4c 0.606 0.609 0.212
O 4c 0.470 0.848 0.340
O 4c 0.169 0.062 0.464
O 4c 0.378 0.307 0.378
Mg has 4 or 6 O at 1.96–2.21 Å; Ga has 4 O at 1.82–1.87 Å; B has 4 O at 1.43–1.56 Å.
By those neighbours, the Mg polyhedra share corners with one another and form isolated groups; no two Ga share an anion; the B polyhedra share corners with one another and form isolated groups and sheets. All the bonds between cations and anions together form a three-dimensional network.
Volume 9.53 Å³/atom. Energy +38.5 meV/atom above DFT's lowest, where the learned potential had +17.9 above its own lowest of these.
On the final k-mesh, 5×5×3, the largest force is 0.017 eV/Å.
The gap is 5.11 eV, and the smallest direct one 5.41 eV.
The valence top lies at L_2, and is 97% O p. Its inverse masses along x, y and z are 0.44, 0.30 and 0.01 per electron mass.
The conduction bottom lies at Γ, and is 46% Ga s, 28% O s, 14% O p and 8% Mg s. Its inverse masses along x, y and z are 1.94, 1.98 and 1.82 per electron mass.
The relaxation and the bands in r²SCAN+rVV10 took 560 s on 16 CPU cores (AMD EPYC).
In our DFT code, on that code's own k-mesh, r²SCAN without rVV10 gives a gap of 5.18 eV and the hybrid with 32.1% exact exchange 8.23 eV. That share is 1/ε∞, with ε∞ = 3.11 from r²SCAN's linear response for F2-1, since this one's own ε∞ wasn't calculated. Adding the shift gives 8.16 eV.
